# The electronic structure of Bi3SbW3I32, state by state

The nominal charges in Bi3SbW3I32 are Bi +3, Sb +5, W +6 and I -1. A search with a learned interatomic potential found its low states, of which a few were chosen to stand for the rest. The states were relaxed in DFT (VASP 6.6.1, r²SCAN+rVV10, PAW, a cutoff of 600 eV, no spin-orbit coupling and no U), keeping their symmetry. They were picked by the potential's energies, as the lowest states of the close polymorphs and of some unlike ones, with samples of the orderings, so some low states are left out. The relaxations used a coarser k-mesh than the final energies and bands. Spins started parallel, so other magnetic orders weren't tried here. A structure is given by its space group, its conventional cell in Å and degrees, and one atom of each site, with its Wyckoff position and fractional coordinates. Wave vectors and meshes refer to the primitive cell that was calculated, which isn't always the one printed. An atom's neighbours are those within 1.2 times the distance of its nearest, with each distance scaled by the two atoms' covalent radii, and any within the sum of those radii.

F1-1, one ordering of polymorph F1, has 39 atoms in the cell that was calculated.
Relaxed:
P1; a 7.506, b 14.301, c 16.923, α 109.2, β 94.7, γ 98.6
Bi 0.130 0.491 0.407
Bi 0.396 0.813 0.000
Bi 0.856 0.797 0.859
Sb 0.658 0.503 0.552
W 0.734 0.300 0.854
W 0.839 0.141 0.820
W 0.060 0.298 0.867
I 0.486 0.664 0.829
I 0.253 0.917 0.887
I 0.144 0.870 0.592
I 0.093 0.170 0.957
I 0.456 0.352 0.386
I 0.110 0.153 0.721
I 0.838 0.916 0.521
I 0.432 0.408 0.890
I 0.970 0.008 0.346
I 0.345 0.631 0.308
I 0.014 0.686 0.972
I 0.751 0.824 0.217
I 0.463 0.371 0.138
I 0.773 0.951 0.023
I 0.472 0.960 0.436
I 0.939 0.422 0.009
I 0.065 0.716 0.253
I 0.530 0.652 0.082
I 0.967 0.374 0.510
I 0.954 0.163 0.276
I 0.602 0.159 0.693
I 0.475 0.400 0.643
I 0.950 0.647 0.698
I 0.839 0.608 0.420
I 0.940 0.410 0.774
I 0.591 0.169 0.932
I 0.956 0.346 0.231
I 0.419 0.178 0.148
I 0.332 0.962 0.164
I 0.482 0.148 0.421
I 0.403 0.647 0.566
I 0.729 0.922 0.755
Bi has 6 I at 2.93–3.35 Å; Sb has 6 I at 2.78–3.34 Å; W has 5 I at 2.74–2.92 Å; I–I contacts of 2.77–3.19 Å; W–W contacts of 2.43–2.44 Å.
By those neighbours, the Bi polyhedra share edges with one another and form isolated groups and chains; no two Sb share an anion; the W polyhedra share corners and edges with one another and form chains. All the bonds between cations and anions together form isolated groups and chains.
Volume 43.06 Å³/atom. Energy +16.0 meV/atom above DFT's lowest, where the learned potential had 0.0 above its own lowest of these.
On the final k-mesh, 3×2×2, the largest force is 0.023 eV/Å.
The gap is 1.07 eV, and direct to within 0.005 eV.
The valence top lies at k = (0.333, 0.000, 0.000) in the calculated cell's axes, and is, by the weights at the k-mesh's own edge, 57% W d and 40% I p. Its inverse masses along x, y and z are 0.44, 0.24 and 0.04 per electron mass.
The conduction bottom lies at k = (0.333, 0.500, 0.000) in the calculated cell's axes, and is, by the weights at the k-mesh's own edge, 87% I p, 5% I s and 4% Bi p. Its inverse masses along x, y and z are 0.30, -0.01 and 0.01 per electron mass.
The relaxation and the bands in r²SCAN+rVV10 took 10481 s on 16 CPU cores (AMD EPYC).
In our DFT code, on that code's own k-mesh, r²SCAN without rVV10 gives a gap of 1.09 eV and the hybrid with 8.3% exact exchange 1.51 eV. That share is 1/ε∞, with ε∞ = 12.12 from r²SCAN's linear response for S8, since this one's own ε∞ wasn't calculated. Adding the shift gives 1.50 eV.

F1-2, an ordering of polymorph F1, has 39 atoms in the cell that was calculated.
Relaxed:
P1; a 7.511, b 14.248, c 16.961, α 109.5, β 94.6, γ 98.0
Bi 0.135 0.492 0.407
Bi 0.663 0.505 0.554
Bi 0.858 0.796 0.862
Sb 0.400 0.814 0.002
W 0.726 0.299 0.853
W 0.836 0.140 0.819
W 0.052 0.298 0.867
I 0.497 0.665 0.831
I 0.263 0.918 0.896
I 0.138 0.872 0.589
I 0.089 0.169 0.956
I 0.460 0.353 0.383
I 0.107 0.153 0.721
I 0.830 0.918 0.519
I 0.422 0.408 0.890
I 0.963 0.007 0.344
I 0.348 0.633 0.310
I 0.032 0.688 0.974
I 0.749 0.818 0.213
I 0.461 0.372 0.137
I 0.770 0.951 0.024
I 0.465 0.959 0.433
I 0.928 0.421 0.008
I 0.064 0.714 0.252
I 0.541 0.643 0.080
I 0.973 0.372 0.508
I 0.953 0.163 0.274
I 0.599 0.157 0.693
I 0.464 0.397 0.644
I 0.964 0.648 0.700
I 0.840 0.610 0.423
I 0.930 0.410 0.775
I 0.587 0.168 0.930
I 0.959 0.350 0.231
I 0.418 0.179 0.146
I 0.330 0.959 0.159
I 0.479 0.149 0.417
I 0.399 0.652 0.566
I 0.735 0.920 0.755
Bi has 6 I at 2.87–3.34 Å; Sb has 6 I at 2.89–3.39 Å; W has 5 I at 2.74–2.93 Å; I–I contacts of 2.77–3.20 Å; W–W contacts of 2.43–2.44 Å.
By those neighbours, the Bi polyhedra share corners and edges with one another and form chains; no two Sb share an anion; the W polyhedra share corners and edges with one another and form chains. All the bonds between cations and anions together form isolated groups and chains.
Volume 43.06 Å³/atom. Energy +16.8 meV/atom above DFT's lowest, where the learned potential had +0.4 above its own lowest of these.
On the final k-mesh, 3×2×2, the largest force is 0.021 eV/Å.
The gap is 1.12 eV, and the smallest direct one 1.12 eV.
The valence top lies at k = (0.333, 0.000, 0.000) in the calculated cell's axes, and is, by the weights at the k-mesh's own edge, 56% W d and 41% I p. Its inverse masses along x, y and z are 0.44, 0.24 and 0.07 per electron mass.
The conduction bottom lies at k = (0.333, 0.500, 0.000) in the calculated cell's axes, and is, by the weights at the k-mesh's own edge, 86% I p, 5% I s and 4% Bi p. Its inverse masses along x, y and z are 0.32, 0.12 and 0.02 per electron mass.
The relaxation and the bands in r²SCAN+rVV10 took 15967 s on 16 CPU cores (AMD EPYC).
In our DFT code, on that code's own k-mesh, r²SCAN without rVV10 gives a gap of 1.13 eV and the hybrid with 8.3% exact exchange 1.55 eV. That share is 1/ε∞, with ε∞ = 12.12 from r²SCAN's linear response for S8, since this one's own ε∞ wasn't calculated. Adding the shift gives 1.54 eV.

F1-3, an ordering of polymorph F1, has 39 atoms in the cell that was calculated.
Relaxed:
P1; a 7.505, b 14.334, c 16.945, α 109.3, β 94.3, γ 98.9
Bi 0.657 0.504 0.554
Bi 0.394 0.813 0.999
Bi 0.856 0.798 0.859
Sb 0.132 0.489 0.405
W 0.735 0.300 0.855
W 0.840 0.141 0.820
W 0.061 0.299 0.868
I 0.486 0.664 0.829
I 0.254 0.919 0.887
I 0.140 0.872 0.593
I 0.094 0.171 0.957
I 0.456 0.349 0.384
I 0.111 0.154 0.721
I 0.835 0.915 0.520
I 0.434 0.408 0.892
I 0.970 0.007 0.346
I 0.335 0.628 0.302
I 0.011 0.687 0.972
I 0.748 0.825 0.216
I 0.461 0.370 0.139
I 0.773 0.951 0.023
I 0.471 0.960 0.437
I 0.941 0.422 0.009
I 0.060 0.716 0.250
I 0.527 0.654 0.081
I 0.978 0.376 0.506
I 0.952 0.162 0.277
I 0.604 0.159 0.695
I 0.465 0.397 0.647
I 0.959 0.649 0.699
I 0.855 0.606 0.421
I 0.942 0.410 0.775
I 0.593 0.170 0.933
I 0.951 0.348 0.236
I 0.416 0.176 0.147
I 0.329 0.961 0.163
I 0.484 0.149 0.420
I 0.402 0.650 0.563
I 0.729 0.923 0.755
Bi has 6 I at 2.86–3.37 Å; Sb has 6 I at 2.84–3.35 Å; W has 5 I at 2.74–2.92 Å; I–I contacts of 2.77–3.15 Å; W–W contacts of 2.43–2.44 Å.
By those neighbours, the Bi polyhedra share corners and edges with one another and form chains; no two Sb share an anion; the W polyhedra share corners and edges with one another and form chains. All the bonds between cations and anions together form isolated groups and chains.
Volume 43.18 Å³/atom. Energy +16.6 meV/atom above DFT's lowest, where the learned potential had +0.9 above its own lowest of these.
On the final k-mesh, 3×2×2, the largest force is 0.020 eV/Å.
The gap is 1.11 eV, and direct.
The valence top lies at k = (0.333, 0.000, 0.000) in the calculated cell's axes, and is, by the weights at the k-mesh's own edge, 57% W d and 41% I p. Its inverse masses along x, y and z are 0.45, 0.26 and 0.09 per electron mass.
The conduction bottom lies at k = (0.333, 0.000, 0.000) in the calculated cell's axes, and is, by the weights at the k-mesh's own edge, 87% I p, 5% I s and 4% Sb p. Its inverse masses along x, y and z are 0.23, -0.03 and 0.01 per electron mass.
The relaxation and the bands in r²SCAN+rVV10 took 16695 s on 16 CPU cores (AMD EPYC).
In our DFT code, on that code's own k-mesh, r²SCAN without rVV10 gives a gap of 1.12 eV and the hybrid with 8.3% exact exchange 1.54 eV. That share is 1/ε∞, with ε∞ = 12.12 from r²SCAN's linear response for S8, since this one's own ε∞ wasn't calculated. Adding the shift gives 1.53 eV.

F1-4, an ordering of polymorph F1, has 39 atoms in the cell that was calculated.
Relaxed:
P1; a 7.507, b 14.251, c 16.940, α 109.2, β 94.5, γ 98.5
Bi 0.136 0.492 0.407
Bi 0.663 0.505 0.555
Bi 0.397 0.812 0.998
Sb 0.861 0.797 0.860
W 0.733 0.299 0.854
W 0.841 0.140 0.821
W 0.059 0.298 0.868
I 0.502 0.666 0.829
I 0.253 0.917 0.886
I 0.138 0.872 0.592
I 0.093 0.171 0.958
I 0.458 0.353 0.384
I 0.112 0.152 0.722
I 0.831 0.917 0.521
I 0.430 0.408 0.890
I 0.967 0.007 0.345
I 0.345 0.632 0.307
I 0.016 0.685 0.970
I 0.751 0.823 0.215
I 0.462 0.371 0.138
I 0.777 0.947 0.021
I 0.467 0.959 0.435
I 0.936 0.422 0.008
I 0.062 0.715 0.251
I 0.534 0.651 0.080
I 0.972 0.373 0.510
I 0.953 0.163 0.274
I 0.604 0.156 0.694
I 0.465 0.396 0.646
I 0.959 0.650 0.702
I 0.842 0.610 0.422
I 0.938 0.409 0.773
I 0.591 0.168 0.932
I 0.957 0.348 0.231
I 0.420 0.177 0.147
I 0.335 0.960 0.163
I 0.479 0.149 0.419
I 0.399 0.651 0.565
I 0.736 0.920 0.758
Bi has 6 I at 2.87–3.34 Å; Sb has 6 I at 2.95–3.10 Å; W has 5 I at 2.74–2.93 Å; I–I contacts of 2.77–3.18 Å; W–W contacts of 2.43–2.44 Å.
By those neighbours, the Bi polyhedra share edges with one another and form isolated groups and chains; no two Sb share an anion; the W polyhedra share corners and edges with one another and form chains. All the bonds between cations and anions together form isolated groups and chains.
Volume 43.02 Å³/atom. Energy +17.1 meV/atom above DFT's lowest, where the learned potential had +1.7 above its own lowest of these.
On the final k-mesh, 3×2×2, the largest force is 0.031 eV/Å.
The gap is 1.06 eV, and direct to within rounding.
The valence top lies at k = (0.333, 0.000, 0.000) in the calculated cell's axes, and is, by the weights at the k-mesh's own edge, 57% W d and 40% I p. Its inverse masses along x, y and z are 0.44, 0.23 and 0.05 per electron mass.
The conduction bottom lies at k = (0.333, 0.500, 0.000) in the calculated cell's axes, and is, by the weights at the k-mesh's own edge, 87% I p, 5% I s and 4% Bi p. Its inverse masses along x, y and z are 0.32, -0.01 and 0.02 per electron mass.
The relaxation and the bands in r²SCAN+rVV10 took 11004 s on 16 CPU cores (AMD EPYC).
In our DFT code, on that code's own k-mesh, r²SCAN without rVV10 gives a gap of 1.08 eV and the hybrid with 8.3% exact exchange 1.49 eV. That share is 1/ε∞, with ε∞ = 12.12 from r²SCAN's linear response for S8, since this one's own ε∞ wasn't calculated. Adding the shift gives 1.48 eV.

F1-SQS, a special quasirandom structure of polymorph F1, has 39 atoms in the cell that was calculated.
Relaxed:
P1; a 7.512, b 14.249, c 16.964, α 109.5, β 94.6, γ 98.0
Bi 0.135 0.492 0.407
Bi 0.663 0.505 0.554
Bi 0.858 0.796 0.862
Sb 0.400 0.814 0.001
W 0.726 0.299 0.853
W 0.836 0.140 0.819
W 0.052 0.298 0.867
I 0.497 0.665 0.831
I 0.264 0.918 0.896
I 0.137 0.872 0.589
I 0.089 0.169 0.956
I 0.459 0.354 0.383
I 0.106 0.153 0.720
I 0.830 0.918 0.519
I 0.422 0.408 0.890
I 0.962 0.007 0.343
I 0.348 0.633 0.310
I 0.032 0.687 0.974
I 0.748 0.818 0.213
I 0.461 0.372 0.136
I 0.771 0.951 0.024
I 0.465 0.959 0.433
I 0.928 0.421 0.008
I 0.064 0.714 0.252
I 0.540 0.643 0.080
I 0.972 0.372 0.508
I 0.953 0.163 0.273
I 0.599 0.157 0.693
I 0.464 0.397 0.644
I 0.964 0.648 0.700
I 0.840 0.610 0.423
I 0.930 0.410 0.774
I 0.587 0.168 0.930
I 0.959 0.350 0.231
I 0.419 0.179 0.146
I 0.331 0.959 0.159
I 0.478 0.149 0.417
I 0.399 0.652 0.566
I 0.736 0.920 0.755
Bi has 6 I at 2.87–3.34 Å; Sb has 6 I at 2.89–3.39 Å; W has 5 I at 2.74–2.93 Å; I–I contacts of 2.77–3.21 Å; W–W contacts of 2.43–2.44 Å.
By those neighbours, the Bi polyhedra share corners and edges with one another and form chains; no two Sb share an anion; the W polyhedra share corners and edges with one another and form chains. All the bonds between cations and anions together form isolated groups and chains.
Volume 43.07 Å³/atom. Energy +16.8 meV/atom above DFT's lowest, where the learned potential had +0.4 above its own lowest of these.
On the final k-mesh, 3×2×2, the largest force is 0.020 eV/Å.
The gap is 1.12 eV, and the smallest direct one 1.12 eV.
The valence top lies at k = (0.333, 0.000, 0.000) in the calculated cell's axes, and is, by the weights at the k-mesh's own edge, 56% W d and 41% I p. Its inverse masses along x, y and z are 0.44, 0.25 and 0.07 per electron mass.
The conduction bottom lies at k = (0.333, 0.500, 0.000) in the calculated cell's axes, and is, by the weights at the k-mesh's own edge, 86% I p, 5% I s and 4% Bi p. Its inverse masses along x, y and z are 0.32, 0.12 and 0.01 per electron mass.
The relaxation and the bands in r²SCAN+rVV10 took 17391 s on 16 CPU cores (Intel(R) Xeon(R) Processor).
In our DFT code, on that code's own k-mesh, r²SCAN without rVV10 gives a gap of 1.13 eV and the hybrid with 8.3% exact exchange 1.55 eV. That share is 1/ε∞, with ε∞ = 12.12 from r²SCAN's linear response for S8, since this one's own ε∞ wasn't calculated. Adding the shift gives 1.54 eV.

F2-1, one ordering of polymorph F2, has 39 atoms in the cell that was calculated.
Its relaxation, from the learned potential's structure, with the volume in Å³/atom, the pressure in GPa, the largest force in eV/Å and the energy in meV/atom above the last step's:
42.291 +0.58 0.793 +5.61
43.142 +0.36 0.773 +4.62
43.276 +0.17 0.283 +0.92
43.487 -0.02 0.182 +0.33
43.495 -0.04 0.073 +0.08
43.451 0.00 0.041 +0.01
43.445 0.00 0.016 0.00
43.445 -0.01 0.097 +0.47
44.320 -0.19 0.092 +0.90
43.467 0.00 0.055 +0.07
43.526 -0.01 0.012 0.00
Relaxed:
P1; a 7.541, b 14.321, c 17.210, α 109.1, β 93.4, γ 102.6
Bi 0.121 0.490 0.399
Bi 0.642 0.504 0.535
Bi 0.833 0.787 0.850
Sb 0.369 0.805 0.987
W 0.764 0.299 0.860
W 0.854 0.139 0.820
W 0.088 0.299 0.859
I 0.451 0.652 0.817
I 0.250 0.912 0.884
I 0.129 0.883 0.584
I 0.133 0.167 0.940
I 0.408 0.359 0.374
I 0.096 0.156 0.707
I 0.819 0.915 0.512
I 0.475 0.406 0.886
I 0.006 0.999 0.331
I 0.320 0.627 0.294
I 0.979 0.679 0.962
I 0.752 0.818 0.205
I 0.455 0.368 0.134
I 0.758 0.940 0.012
I 0.450 0.148 0.496
I 0.000 0.423 0.005
I 0.042 0.706 0.241
I 0.491 0.653 0.075
I 0.927 0.369 0.498
I 0.937 0.155 0.270
I 0.590 0.152 0.710
I 0.438 0.362 0.619
I 0.932 0.643 0.691
I 0.833 0.613 0.420
I 0.958 0.410 0.773
I 0.638 0.170 0.945
I 0.917 0.337 0.230
I 0.399 0.171 0.140
I 0.317 0.946 0.144
I 0.482 0.949 0.409
I 0.385 0.646 0.559
I 0.728 0.917 0.752
Bi has 6 I at 3.00–3.29 Å; Sb has 6 I at 2.91–3.27 Å; W has 5 I at 2.73–2.92 Å; I–I contacts of 2.78–3.19 Å; W–W contacts of 2.43–2.45 Å.
By those neighbours, the Bi polyhedra share corners and edges with one another and form chains; no two Sb share an anion; the W polyhedra share corners and edges with one another and form chains. All the bonds between cations and anions together form isolated groups and chains.

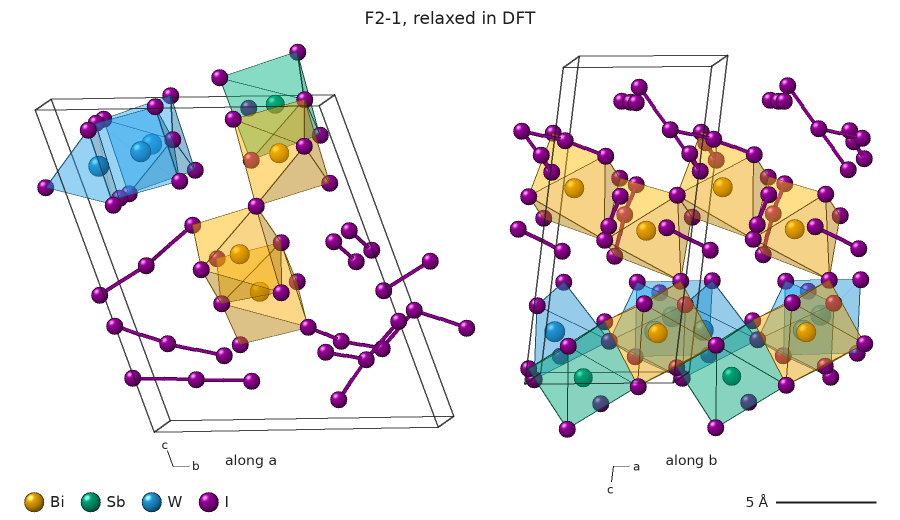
F2-1, relaxed in DFT, seen along a (left) and along b (right), with its conventional cell outlined. Polyhedra are drawn round Bi, Sb and W.

Volume 43.53 Å³/atom. Energy +15.5 meV/atom above DFT's lowest, where the learned potential had +0.8 above its own lowest of these.
On the final k-mesh, 3×2×2, the largest force is 0.016 eV/Å.
The gap is 0.99 eV, and the smallest direct one 1.00 eV.
The valence top lies at k = (0.333, 0.000, 0.000) in the calculated cell's axes, and is, by the weights at the k-mesh's own edge, 57% W d and 40% I p. Its inverse masses along x, y and z are 0.47, 0.23 and 0.06 per electron mass.
The conduction bottom lies at k = (0.333, 0.500, 0.500) in the calculated cell's axes, and is, by the weights at the k-mesh's own edge, 91% I p and 4% I s. Its inverse masses along x, y and z are 0.19, 0.13 and 0.03 per electron mass.
The relaxation and the bands in r²SCAN+rVV10 took 18040 s on 16 CPU cores (AMD EPYC).
In our DFT code, on that code's own k-mesh, r²SCAN without rVV10 gives a gap of 1.00 eV and the hybrid with 8.3% exact exchange 1.42 eV. That share is 1/ε∞, with ε∞ = 12.12 from r²SCAN's linear response for S8, since this one's own ε∞ wasn't calculated. Adding the shift gives 1.41 eV.
The density of states per eV and atom, smeared by 0.1 eV, against the energy in eV from the valence top. An orbital's share counts only what lies in the atoms' spheres. Energies with no states are left out. Columns: total, Sb p, I p, I d, W d, Bi p.
-5.8: 0.12 0.00 0.04 0.00 0.00 0.00
-5.6: 0.13 0.00 0.04 0.00 0.00 0.00
-5.4: 0.02 0.00 0.01 0.00 0.00 0.00
-5.2: 0.25 0.00 0.11 0.00 0.01 0.00
-5.0: 0.50 0.00 0.19 0.00 0.04 0.00
-4.8: 0.64 0.00 0.25 0.00 0.07 0.00
-4.6: 0.71 0.00 0.27 0.00 0.08 0.01
-4.4: 0.83 0.01 0.31 0.00 0.08 0.02
-4.2: 0.92 0.02 0.33 0.00 0.07 0.05
-4.0: 0.82 0.02 0.31 0.00 0.02 0.05
-3.8: 0.61 0.01 0.24 0.00 0.02 0.02
-3.6: 0.67 0.01 0.26 0.00 0.02 0.03
-3.4: 0.75 0.01 0.29 0.00 0.01 0.04
-3.2: 0.79 0.01 0.32 0.00 0.02 0.04
-3.0: 0.79 0.01 0.33 0.00 0.04 0.02
-2.8: 0.98 0.00 0.43 0.00 0.05 0.01
-2.6: 1.00 0.00 0.44 0.00 0.05 0.01
-2.4: 1.09 0.00 0.50 0.00 0.05 0.01
-2.2: 1.22 0.00 0.57 0.00 0.06 0.01
-2.0: 1.35 0.00 0.65 0.00 0.06 0.00
-1.8: 1.58 0.00 0.78 0.01 0.06 0.00
-1.6: 1.49 0.00 0.76 0.01 0.04 0.00
-1.4: 1.62 0.00 0.85 0.01 0.04 0.00
-1.2: 1.53 0.00 0.82 0.00 0.04 0.00
-1.0: 1.29 0.00 0.69 0.00 0.05 0.00
-0.8: 1.20 0.00 0.64 0.00 0.05 0.00
-0.6: 0.73 0.00 0.39 0.00 0.03 0.00
-0.4: 0.42 0.00 0.24 0.00 0.01 0.00
-0.2: 0.15 0.00 0.06 0.00 0.03 0.00
0.0: 0.15 0.00 0.04 0.00 0.06 0.00
0.2: 0.02 0.00 0.00 0.00 0.01 0.00
0.8: 0.03 0.00 0.01 0.00 0.00 0.00
1.0: 0.22 0.00 0.12 0.00 0.00 0.00
1.2: 0.33 0.00 0.16 0.01 0.04 0.00
1.4: 0.70 0.01 0.26 0.01 0.16 0.01
1.6: 0.74 0.01 0.24 0.01 0.22 0.01
1.8: 0.52 0.01 0.16 0.01 0.14 0.02
2.0: 0.44 0.02 0.10 0.01 0.04 0.09
2.2: 0.72 0.05 0.16 0.02 0.05 0.14
2.4: 0.59 0.04 0.12 0.02 0.08 0.10
2.6: 0.60 0.06 0.13 0.02 0.05 0.11
2.8: 0.57 0.03 0.12 0.02 0.04 0.13
3.0: 0.62 0.01 0.11 0.02 0.13 0.11
3.2: 0.59 0.00 0.10 0.02 0.22 0.05
3.4: 0.41 0.00 0.06 0.01 0.19 0.01
3.6: 0.11 0.00 0.02 0.00 0.05 0.00
4.2: 0.05 0.00 0.01 0.00 0.00 0.00
4.4: 0.04 0.00 0.01 0.00 0.00 0.00
4.6: 0.16 0.00 0.02 0.01 0.01 0.00
4.8: 0.17 0.00 0.02 0.01 0.01 0.00
5.0: 0.10 0.00 0.01 0.01 0.01 0.00
5.2: 0.12 0.00 0.01 0.01 0.00 0.00
5.4: 0.48 0.00 0.02 0.04 0.01 0.00
5.6: 0.62 0.00 0.03 0.06 0.01 0.00
5.8: 0.69 0.00 0.03 0.07 0.01 0.00
6.0: 0.81 0.00 0.04 0.08 0.01 0.00

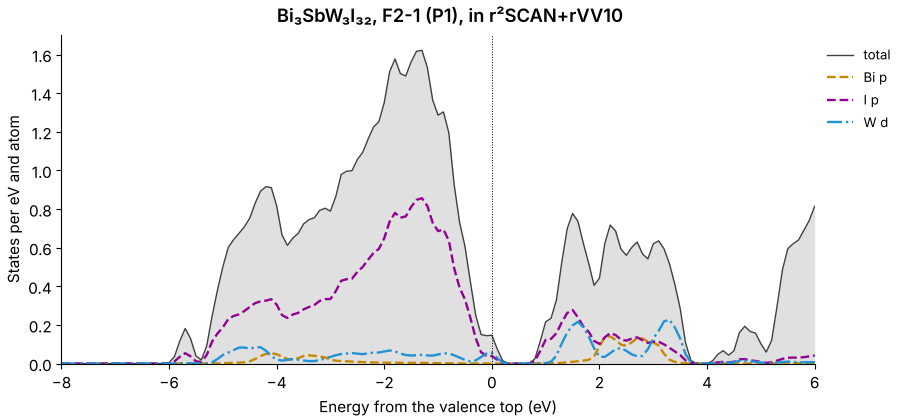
Density of states of F2-1, smeared by 0.1 eV. The gap on the k-mesh is 0.99 eV. The valence top has most weight on W d, and the conduction bottom on I p. No bands along a path were calculated for this cell of 39 atoms.

F2-2, an ordering of polymorph F2, has 39 atoms in the cell that was calculated.
Its relaxation, from the learned potential's structure, with the volume in Å³/atom, the pressure in GPa, the largest force in eV/Å and the energy in meV/atom above the last step's:
42.192 +0.59 0.787 +5.56
43.041 +0.35 0.767 +4.57
43.173 +0.20 0.365 +1.17
43.408 -0.03 0.216 +0.35
43.416 -0.06 0.128 +0.26
43.362 +0.01 0.075 +0.02
43.368 -0.02 0.041 -0.01
43.359 -0.01 0.013 -0.04
43.359 -0.01 0.104 +0.46
44.232 -0.18 0.106 +0.90
43.371 0.00 0.050 +0.08
43.426 -0.01 0.013 0.00
Relaxed:
P1; a 7.540, b 14.327, c 17.168, α 109.1, β 93.4, γ 102.5
Bi 0.117 0.489 0.400
Bi 0.373 0.804 0.987
Bi 0.838 0.787 0.848
Sb 0.637 0.500 0.531
W 0.764 0.299 0.860
W 0.854 0.139 0.820
W 0.089 0.299 0.860
I 0.451 0.652 0.818
I 0.246 0.912 0.877
I 0.128 0.881 0.586
I 0.131 0.168 0.943
I 0.410 0.360 0.375
I 0.100 0.156 0.709
I 0.817 0.912 0.513
I 0.475 0.407 0.886
I 0.999 0.000 0.334
I 0.317 0.627 0.294
I 0.974 0.678 0.962
I 0.750 0.821 0.208
I 0.461 0.370 0.135
I 0.766 0.942 0.012
I 0.447 0.146 0.495
I 0.998 0.424 0.006
I 0.040 0.707 0.242
I 0.489 0.654 0.076
I 0.920 0.368 0.497
I 0.939 0.156 0.271
I 0.594 0.152 0.709
I 0.441 0.364 0.616
I 0.923 0.640 0.689
I 0.830 0.611 0.420
I 0.961 0.410 0.772
I 0.635 0.170 0.944
I 0.924 0.336 0.228
I 0.402 0.173 0.142
I 0.321 0.952 0.151
I 0.477 0.946 0.411
I 0.387 0.641 0.560
I 0.726 0.917 0.752
Bi has 6 I at 3.01–3.30 Å; Sb has 6 I at 2.94–3.14 Å; W has 5 I at 2.74–2.92 Å; I–I contacts of 2.78–3.15 Å; W–W contacts of 2.43–2.45 Å.
By those neighbours, the Bi polyhedra share edges with one another and form isolated groups and chains; no two Sb share an anion; the W polyhedra share corners and edges with one another and form chains. All the bonds between cations and anions together form isolated groups and chains.

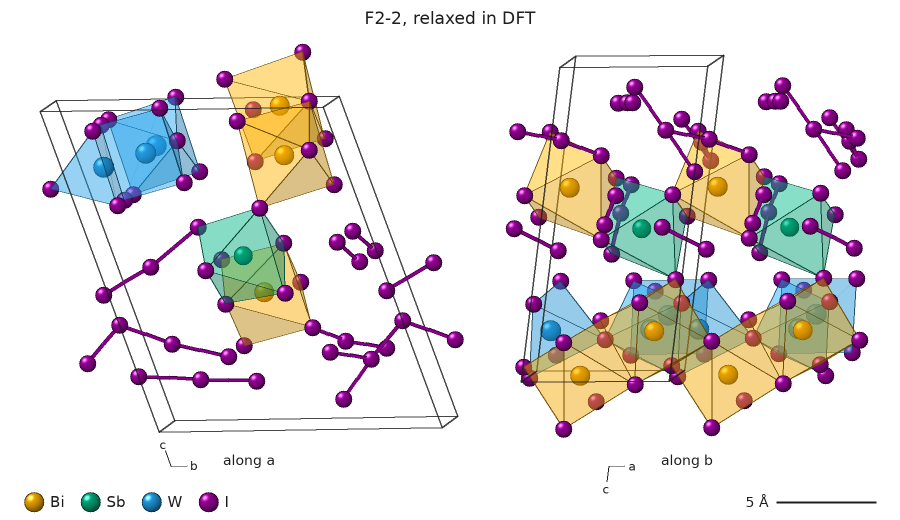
F2-2, relaxed in DFT, seen along a (left) and along b (right), with its conventional cell outlined. Polyhedra are drawn round Bi, Sb and W.

Volume 43.43 Å³/atom. Energy +15.6 meV/atom above DFT's lowest, where the learned potential had +1.0 above its own lowest of these.
On the final k-mesh, 3×2×2, the largest force is 0.010 eV/Å.
The gap is 0.96 eV, and the smallest direct one 0.97 eV.
The valence top lies at k = (0.333, 0.000, 0.000) in the calculated cell's axes, and is, by the weights at the k-mesh's own edge, 57% W d and 40% I p. Its inverse masses along x, y and z are 0.47, 0.24 and 0.05 per electron mass.
The conduction bottom lies at k = (0.333, 0.500, 0.500) in the calculated cell's axes, and is, by the weights at the k-mesh's own edge, 91% I p and 4% I s. Its inverse masses along x, y and z are 0.17, 0.12 and 0.03 per electron mass.
The relaxation and the bands in r²SCAN+rVV10 took 15292 s on 16 CPU cores (AMD EPYC).
In our DFT code, on that code's own k-mesh, r²SCAN without rVV10 gives a gap of 0.98 eV and the hybrid with 8.3% exact exchange 1.39 eV. That share is 1/ε∞, with ε∞ = 12.12 from r²SCAN's linear response for S8, since this one's own ε∞ wasn't calculated. Adding the shift gives 1.38 eV.
The density of states per eV and atom, smeared by 0.1 eV, against the energy in eV from the valence top. An orbital's share counts only what lies in the atoms' spheres. Energies with no states are left out. Columns: total, Sb p, I p, I d, W d, Bi p.
-5.8: 0.11 0.00 0.03 0.00 0.00 0.00
-5.6: 0.14 0.00 0.04 0.00 0.00 0.00
-5.4: 0.04 0.00 0.02 0.00 0.00 0.00
-5.2: 0.25 0.00 0.12 0.00 0.01 0.00
-5.0: 0.52 0.00 0.20 0.00 0.04 0.00
-4.8: 0.66 0.00 0.26 0.00 0.07 0.00
-4.6: 0.67 0.00 0.25 0.00 0.08 0.01
-4.4: 0.84 0.02 0.31 0.00 0.08 0.03
-4.2: 0.94 0.02 0.35 0.00 0.07 0.04
-4.0: 0.74 0.01 0.28 0.00 0.02 0.05
-3.8: 0.58 0.00 0.22 0.00 0.02 0.03
-3.6: 0.75 0.01 0.29 0.00 0.02 0.04
-3.4: 0.76 0.01 0.30 0.00 0.01 0.04
-3.2: 0.76 0.01 0.31 0.00 0.02 0.03
-3.0: 0.82 0.00 0.35 0.00 0.04 0.02
-2.8: 1.01 0.00 0.44 0.00 0.05 0.01
-2.6: 1.00 0.00 0.44 0.00 0.05 0.01
-2.4: 1.09 0.00 0.50 0.00 0.05 0.01
-2.2: 1.21 0.00 0.57 0.00 0.06 0.01
-2.0: 1.34 0.00 0.65 0.00 0.06 0.00
-1.8: 1.56 0.00 0.77 0.01 0.07 0.00
-1.6: 1.52 0.00 0.78 0.01 0.04 0.00
-1.4: 1.58 0.00 0.83 0.01 0.04 0.00
-1.2: 1.54 0.00 0.82 0.00 0.04 0.00
-1.0: 1.31 0.00 0.70 0.00 0.05 0.00
-0.8: 1.08 0.00 0.57 0.00 0.05 0.00
-0.6: 0.82 0.00 0.44 0.00 0.03 0.00
-0.4: 0.41 0.00 0.23 0.00 0.01 0.00
-0.2: 0.13 0.00 0.05 0.00 0.03 0.00
0.0: 0.15 0.00 0.04 0.00 0.06 0.00
0.2: 0.02 0.00 0.00 0.00 0.01 0.00
0.8: 0.04 0.00 0.02 0.00 0.00 0.00
1.0: 0.24 0.00 0.14 0.00 0.00 0.00
1.2: 0.38 0.00 0.19 0.01 0.03 0.00
1.4: 0.62 0.00 0.22 0.01 0.16 0.01
1.6: 0.73 0.01 0.23 0.01 0.22 0.02
1.8: 0.55 0.01 0.17 0.01 0.14 0.02
2.0: 0.49 0.05 0.11 0.01 0.04 0.08
2.2: 0.60 0.04 0.13 0.01 0.05 0.12
2.4: 0.61 0.01 0.13 0.02 0.08 0.14
2.6: 0.62 0.04 0.13 0.02 0.05 0.13
2.8: 0.59 0.04 0.13 0.02 0.04 0.13
3.0: 0.61 0.03 0.11 0.02 0.13 0.08
3.2: 0.58 0.01 0.10 0.02 0.22 0.03
3.4: 0.41 0.00 0.06 0.01 0.19 0.01
3.6: 0.11 0.00 0.02 0.00 0.05 0.00
4.2: 0.05 0.00 0.01 0.00 0.00 0.00
4.4: 0.04 0.00 0.01 0.00 0.00 0.00
4.6: 0.16 0.00 0.02 0.01 0.01 0.00
4.8: 0.17 0.00 0.02 0.01 0.01 0.00
5.0: 0.11 0.00 0.01 0.01 0.01 0.00
5.2: 0.15 0.00 0.01 0.01 0.00 0.00
5.4: 0.44 0.00 0.02 0.04 0.01 0.00
5.6: 0.64 0.00 0.03 0.06 0.01 0.00
5.8: 0.70 0.00 0.03 0.07 0.01 0.00
6.0: 0.85 0.00 0.04 0.09 0.01 0.00

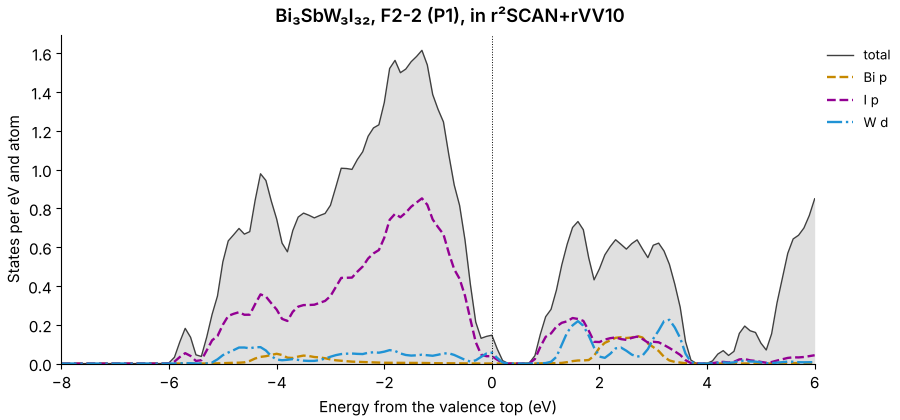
Density of states of F2-2, smeared by 0.1 eV. The gap on the k-mesh is 0.96 eV. The valence top has most weight on W d, and the conduction bottom on I p. No bands along a path were calculated for this cell of 39 atoms.

F2-3, an ordering of polymorph F2, has 39 atoms in the cell that was calculated.
The relaxation didn't finish. Its last structure:
P1; a 7.550, b 14.237, c 17.241, α 108.6, β 93.2, γ 103.3
Bi 0.637 0.504 0.534
Bi 0.370 0.801 0.986
Bi 0.835 0.787 0.848
Sb 0.118 0.490 0.402
W 0.769 0.300 0.859
W 0.855 0.139 0.819
W 0.093 0.300 0.861
I 0.447 0.649 0.817
I 0.248 0.910 0.876
I 0.132 0.886 0.587
I 0.126 0.165 0.942
I 0.399 0.363 0.372
I 0.104 0.158 0.710
I 0.822 0.915 0.513
I 0.483 0.408 0.886
I 0.008 0.997 0.329
I 0.318 0.628 0.296
I 0.967 0.677 0.962
I 0.750 0.818 0.206
I 0.456 0.370 0.131
I 0.767 0.940 0.011
I 0.445 0.144 0.494
I 0.002 0.422 0.006
I 0.042 0.703 0.240
I 0.475 0.652 0.078
I 0.926 0.370 0.496
I 0.932 0.156 0.273
I 0.600 0.155 0.708
I 0.433 0.359 0.616
I 0.928 0.642 0.689
I 0.843 0.615 0.421
I 0.974 0.414 0.774
I 0.631 0.168 0.941
I 0.905 0.343 0.239
I 0.400 0.171 0.139
I 0.328 0.948 0.149
I 0.483 0.946 0.410
I 0.384 0.646 0.560
I 0.719 0.915 0.751
Bi has 6 I at 3.00–3.24 Å; Sb has 6 I at 2.92–3.27 Å; W has 5 I at 2.74–2.93 Å; I–I contacts of 2.78–3.16 Å; W–W contacts of 2.43–2.45 Å.
By those neighbours, the Bi polyhedra share corners and edges with one another and form chains; no two Sb share an anion; the W polyhedra share corners and edges with one another and form chains. All the bonds between cations and anions together form isolated groups and chains.
Volume 43.40 Å³/atom. Energy +16.2 meV/atom above DFT's lowest, where the learned potential had +1.2 above its own lowest of these.
On the final k-mesh, 3×2×2, the largest force is 0.097 eV/Å.
The gap is 0.99 eV, and the smallest direct one 0.99 eV.
The valence top lies at k = (0.333, 0.000, 0.000) in the calculated cell's axes, and is, by the weights at the k-mesh's own edge, 57% W d and 40% I p. Its inverse masses along x, y and z are 0.46, 0.26 and 0.07 per electron mass.
The conduction bottom lies at k = (0.333, 0.500, 0.500) in the calculated cell's axes, and is, by the weights at the k-mesh's own edge, 91% I p and 4% I s. Its inverse masses along x, y and z are 0.15, 0.10 and 0.03 per electron mass.
The relaxation and the bands in r²SCAN+rVV10 took 14790 s on 16 CPU cores (Intel(R) Xeon(R) Processor @ 2.80GHz), not counting earlier runs of it.
In our DFT code, on that code's own k-mesh, r²SCAN without rVV10 gives a gap of 1.00 eV and the hybrid with 8.3% exact exchange 1.42 eV. That share is 1/ε∞, with ε∞ = 12.12 from r²SCAN's linear response for S8, since this one's own ε∞ wasn't calculated. Adding the shift gives 1.41 eV.

F2-4, an ordering of polymorph F2, has 39 atoms in the cell that was calculated.
Its relaxation, from the learned potential's structure, with the volume in Å³/atom, the pressure in GPa, the largest force in eV/Å and the energy in meV/atom above the last step's:
42.134 +0.60 0.948 +5.44
42.982 +0.36 0.779 +4.44
43.051 +0.20 0.313 +0.94
43.184 +0.01 0.153 +0.27
43.228 -0.01 0.079 +0.03
43.223 +0.02 0.040 -0.05
43.205 +0.02 0.014 -0.07
43.205 +0.02 0.100 +0.48
44.075 -0.17 0.101 +0.78
43.386 0.00 0.041 +0.07
43.469 -0.02 0.013 0.00
Relaxed:
P1; a 7.543, b 14.300, c 17.194, α 108.9, β 93.3, γ 102.6
Bi 0.121 0.490 0.399
Bi 0.641 0.504 0.535
Bi 0.371 0.803 0.985
Sb 0.839 0.789 0.850
W 0.764 0.298 0.859
W 0.855 0.138 0.821
W 0.089 0.299 0.861
I 0.461 0.654 0.817
I 0.242 0.911 0.876
I 0.126 0.882 0.586
I 0.129 0.169 0.946
I 0.408 0.360 0.374
I 0.104 0.154 0.711
I 0.816 0.914 0.514
I 0.476 0.406 0.885
I 0.001 0.998 0.332
I 0.319 0.627 0.292
I 0.972 0.677 0.958
I 0.751 0.820 0.206
I 0.459 0.370 0.135
I 0.768 0.939 0.009
I 0.445 0.147 0.496
I 0.995 0.424 0.005
I 0.042 0.706 0.240
I 0.489 0.654 0.074
I 0.926 0.370 0.498
I 0.937 0.156 0.270
I 0.597 0.150 0.708
I 0.437 0.362 0.619
I 0.927 0.644 0.693
I 0.832 0.613 0.419
I 0.963 0.408 0.771
I 0.632 0.169 0.944
I 0.920 0.337 0.229
I 0.403 0.173 0.141
I 0.323 0.950 0.149
I 0.479 0.948 0.411
I 0.383 0.647 0.559
I 0.730 0.916 0.754
Bi has 6 I at 3.01–3.29 Å; Sb has 6 I at 2.98–3.09 Å; W has 5 I at 2.74–2.92 Å; I–I contacts of 2.78–3.16 Å; W–W contacts of 2.43–2.45 Å.
By those neighbours, the Bi polyhedra share edges with one another and form isolated groups and chains; no two Sb share an anion; the W polyhedra share corners and edges with one another and form chains. All the bonds between cations and anions together form isolated groups and chains.

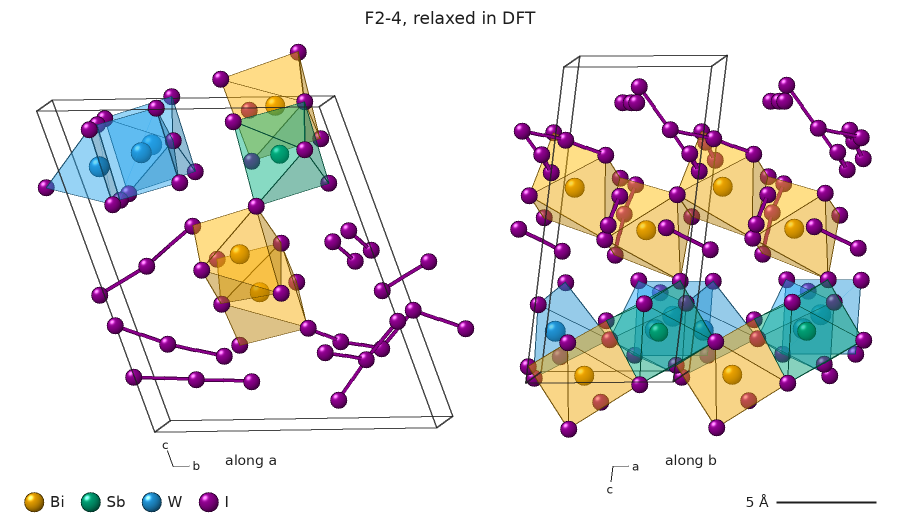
F2-4, relaxed in DFT, seen along a (left) and along b (right), with its conventional cell outlined. Polyhedra are drawn round Bi, Sb and W.

Volume 43.47 Å³/atom. Energy +15.8 meV/atom above DFT's lowest, where the learned potential had +1.7 above its own lowest of these.
On the final k-mesh, 3×2×2, the largest force is 0.015 eV/Å.
The gap is 0.96 eV, and the smallest direct one 0.97 eV.
The valence top lies at k = (0.333, 0.000, 0.000) in the calculated cell's axes, and is, by the weights at the k-mesh's own edge, 57% W d and 40% I p. Its inverse masses along x, y and z are 0.46, 0.24 and 0.04 per electron mass.
The conduction bottom lies at k = (0.333, 0.500, 0.500) in the calculated cell's axes, and is, by the weights at the k-mesh's own edge, 91% I p and 4% I s. Its inverse masses along x, y and z are 0.17, 0.12 and 0.02 per electron mass.
The relaxation and the bands in r²SCAN+rVV10 took 14606 s on 16 CPU cores (AMD EPYC).
In our DFT code, on that code's own k-mesh, r²SCAN without rVV10 gives a gap of 0.97 eV and the hybrid with 8.3% exact exchange 1.39 eV. That share is 1/ε∞, with ε∞ = 12.12 from r²SCAN's linear response for S8, since this one's own ε∞ wasn't calculated. Adding the shift gives 1.38 eV.
The density of states per eV and atom, smeared by 0.1 eV, against the energy in eV from the valence top. An orbital's share counts only what lies in the atoms' spheres. Energies with no states are left out. Columns: total, I p, I d, W d, Bi p.
-5.8: 0.11 0.03 0.00 0.00 0.00
-5.6: 0.13 0.04 0.00 0.00 0.00
-5.4: 0.03 0.01 0.00 0.00 0.00
-5.2: 0.25 0.12 0.00 0.01 0.00
-5.0: 0.51 0.19 0.00 0.04 0.00
-4.8: 0.64 0.25 0.00 0.07 0.00
-4.6: 0.68 0.26 0.00 0.08 0.01
-4.4: 0.85 0.31 0.00 0.08 0.03
-4.2: 0.96 0.35 0.00 0.06 0.04
-4.0: 0.76 0.28 0.00 0.02 0.05
-3.8: 0.57 0.22 0.00 0.02 0.03
-3.6: 0.70 0.27 0.00 0.02 0.03
-3.4: 0.77 0.30 0.00 0.01 0.05
-3.2: 0.81 0.33 0.00 0.02 0.03
-3.0: 0.79 0.34 0.00 0.03 0.02
-2.8: 0.98 0.43 0.00 0.05 0.01
-2.6: 1.00 0.44 0.00 0.05 0.01
-2.4: 1.09 0.50 0.00 0.05 0.01
-2.2: 1.23 0.57 0.00 0.06 0.01
-2.0: 1.34 0.65 0.00 0.06 0.00
-1.8: 1.58 0.78 0.01 0.06 0.00
-1.6: 1.53 0.78 0.01 0.04 0.00
-1.4: 1.60 0.84 0.01 0.04 0.00
-1.2: 1.52 0.81 0.00 0.04 0.00
-1.0: 1.28 0.69 0.00 0.05 0.00
-0.8: 1.08 0.57 0.00 0.05 0.00
-0.6: 0.81 0.43 0.00 0.03 0.00
-0.4: 0.43 0.24 0.00 0.01 0.00
-0.2: 0.14 0.05 0.00 0.03 0.00
0.0: 0.15 0.04 0.00 0.06 0.00
0.2: 0.02 0.00 0.00 0.01 0.00
0.8: 0.04 0.02 0.00 0.00 0.00
1.0: 0.24 0.14 0.00 0.00 0.00
1.2: 0.34 0.17 0.01 0.04 0.00
1.4: 0.65 0.23 0.01 0.16 0.01
1.6: 0.73 0.23 0.01 0.22 0.01
1.8: 0.55 0.18 0.01 0.14 0.02
2.0: 0.48 0.11 0.01 0.04 0.09
2.2: 0.66 0.14 0.02 0.06 0.13
2.4: 0.59 0.12 0.02 0.08 0.11
2.6: 0.58 0.12 0.01 0.04 0.13
2.8: 0.61 0.13 0.02 0.04 0.15
3.0: 0.63 0.12 0.02 0.13 0.09
3.2: 0.57 0.09 0.02 0.22 0.03
3.4: 0.41 0.06 0.01 0.19 0.00
3.6: 0.11 0.02 0.00 0.05 0.00
4.2: 0.05 0.01 0.00 0.00 0.00
4.4: 0.05 0.01 0.00 0.00 0.00
4.6: 0.16 0.02 0.01 0.01 0.00
4.8: 0.17 0.02 0.01 0.01 0.00
5.0: 0.10 0.01 0.01 0.01 0.00
5.2: 0.14 0.01 0.01 0.00 0.00
5.4: 0.48 0.02 0.04 0.01 0.00
5.6: 0.61 0.03 0.06 0.01 0.00
5.8: 0.69 0.03 0.07 0.01 0.00
6.0: 0.84 0.04 0.09 0.01 0.00

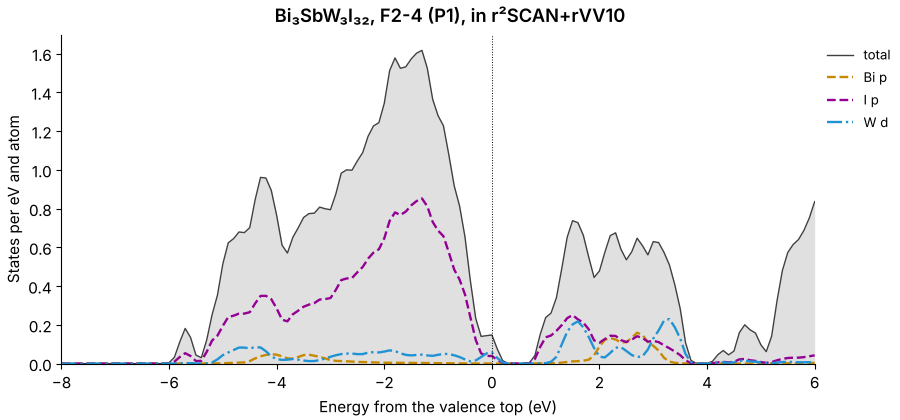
Density of states of F2-4, smeared by 0.1 eV. The gap on the k-mesh is 0.96 eV. The valence top has most weight on W d, and the conduction bottom on I p. No bands along a path were calculated for this cell of 39 atoms.

F3-1, one ordering of polymorph F3, has 39 atoms in the cell that was calculated.
Its relaxation, from the learned potential's structure, with the volume in Å³/atom, the pressure in GPa, the largest force in eV/Å and the energy in meV/atom above the last step's:
39.335 +0.85 0.300 +5.63
40.127 +0.55 0.294 +3.12
40.991 +0.07 0.075 +0.36
41.339 -0.06 0.045 +0.10
41.279 -0.02 0.020 0.00
Relaxed:
P1; a 11.688, b 11.738, c 13.861, α 100.7, β 93.4, γ 118.9
Bi 0.383 0.644 0.009
Bi 0.955 0.343 0.006
Bi 0.515 0.083 0.043
Sb 0.688 0.526 0.018
W 0.668 0.500 0.522
W 0.342 0.837 0.533
W 0.990 0.165 0.505
I 0.135 0.025 0.163
I 0.611 0.662 0.643
I 0.930 0.595 0.145
I 0.918 0.299 0.631
I 0.958 0.131 0.864
I 0.916 0.633 0.632
I 0.800 0.163 0.143
I 0.214 0.441 0.140
I 0.054 0.990 0.357
I 0.664 0.253 0.888
I 0.223 0.008 0.966
I 0.116 0.563 0.890
I 0.928 0.963 0.593
I 0.658 0.738 0.142
I 0.522 0.846 0.889
I 0.533 0.329 0.169
I 0.822 0.678 0.887
I 0.403 0.887 0.174
I 0.407 0.426 0.878
I 0.268 0.965 0.679
I 0.270 0.641 0.632
I 0.733 0.336 0.407
I 0.423 0.367 0.412
I 0.079 0.334 0.389
I 0.427 0.708 0.401
I 0.751 0.021 0.390
I 0.747 0.659 0.396
I 0.399 0.030 0.440
I 0.234 0.273 0.604
I 0.591 0.974 0.641
I 0.587 0.330 0.643
I 0.098 0.694 0.422
Bi has 6 I at 2.89–3.36 Å; Sb has 6 I at 2.79–3.35 Å; W has 6 I at 2.57–3.03 Å; I–I contacts of 2.94–2.98 Å.
By those neighbours, the Bi polyhedra share edges with one another and form chains; no two Sb share an anion; no two W share an anion. All the bonds between cations and anions together form isolated groups and sheets.

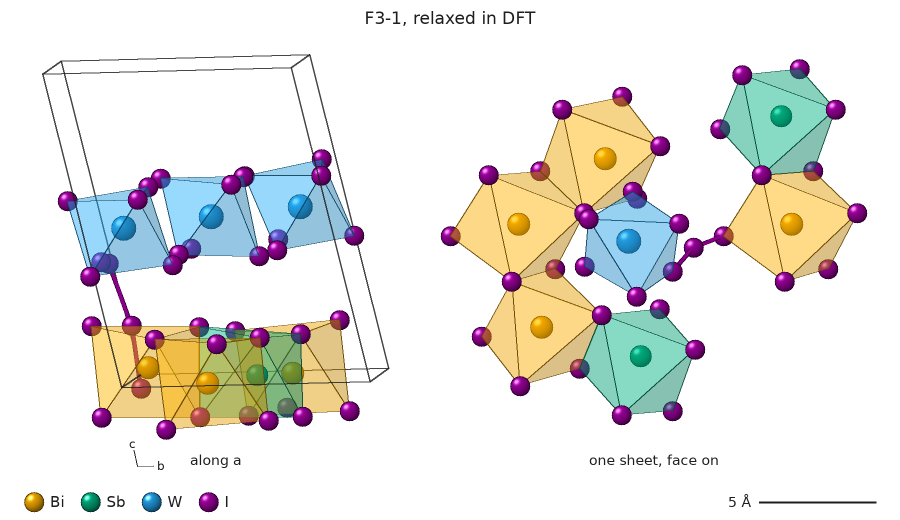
F3-1, relaxed in DFT, seen along a (left) and as one sheet, face on (right), with its conventional cell outlined. Polyhedra are drawn round Bi, Sb and W.

Volume 41.28 Å³/atom. Energy +1.0 meV/atom above DFT's lowest, where the learned potential had +1.0 above its own lowest of these.
On the final k-mesh, 3×3×2, the largest force is 0.066 eV/Å.
The gap is 0.36 eV, and the smallest direct one 0.41 eV.
The valence top lies at k = (0.000, 0.000, 0.500) in the calculated cell's axes, and is, by the weights at the k-mesh's own edge, 96% I p. Its inverse masses along x, y and z are 2.32, 2.70 and 0.36 per electron mass.
The conduction bottom lies at k = (-0.333, 0.333, 0.500) in the calculated cell's axes, and is, by the weights at the k-mesh's own edge, 70% W d and 27% I p. Its inverse masses along x, y and z are 0.85, 0.98 and 0.17 per electron mass.
The relaxation and the bands in r²SCAN+rVV10 took 19798 s on 16 CPU cores (AMD EPYC).
In our DFT code, on that code's own k-mesh, r²SCAN without rVV10 gives a gap of 0.26 eV and the hybrid with 8.3% exact exchange 0.56 eV. That share is 1/ε∞, with ε∞ = 12.12 from r²SCAN's linear response for S8, since this one's own ε∞ wasn't calculated. Adding the shift gives 0.66 eV.
The density of states per eV and atom, smeared by 0.1 eV, against the energy in eV from the valence top. An orbital's share counts only what lies in the atoms' spheres. Energies with no states are left out. Columns: total, I p, I d, W s, W d, Bi p.
-5.2: 0.14 0.05 0.00 0.02 0.00 0.00
-5.0: 0.28 0.10 0.00 0.04 0.00 0.00
-4.8: 0.32 0.11 0.00 0.04 0.00 0.00
-4.6: 0.10 0.04 0.00 0.00 0.00 0.00
-4.4: 0.26 0.11 0.00 0.00 0.02 0.00
-4.2: 0.89 0.31 0.00 0.00 0.11 0.03
-4.0: 1.24 0.44 0.01 0.00 0.15 0.03
-3.8: 1.24 0.44 0.01 0.00 0.13 0.04
-3.6: 1.12 0.41 0.01 0.00 0.10 0.04
-3.4: 1.03 0.38 0.00 0.00 0.07 0.04
-3.2: 1.16 0.44 0.01 0.00 0.08 0.04
-3.0: 1.06 0.42 0.01 0.00 0.06 0.04
-2.8: 0.88 0.36 0.00 0.00 0.04 0.03
-2.6: 0.54 0.23 0.00 0.00 0.03 0.02
-2.4: 0.39 0.18 0.00 0.00 0.01 0.00
-2.2: 0.76 0.36 0.00 0.00 0.01 0.00
-2.0: 1.09 0.53 0.00 0.00 0.02 0.00
-1.8: 1.33 0.66 0.00 0.00 0.02 0.01
-1.6: 1.44 0.73 0.00 0.00 0.02 0.00
-1.4: 1.46 0.76 0.00 0.00 0.02 0.00
-1.2: 1.58 0.84 0.00 0.00 0.03 0.00
-1.0: 1.56 0.84 0.00 0.00 0.02 0.00
-0.8: 1.40 0.77 0.00 0.00 0.02 0.00
-0.6: 1.21 0.68 0.00 0.00 0.03 0.00
-0.4: 1.11 0.64 0.00 0.00 0.03 0.00
-0.2: 0.63 0.37 0.00 0.00 0.01 0.00
0.0: 0.14 0.08 0.00 0.00 0.00 0.00
0.2: 0.05 0.01 0.00 0.00 0.02 0.00
0.4: 0.36 0.07 0.00 0.00 0.17 0.00
0.6: 0.58 0.13 0.01 0.00 0.26 0.00
0.8: 0.89 0.22 0.01 0.00 0.38 0.00
1.0: 0.42 0.11 0.00 0.00 0.18 0.00
1.2: 0.02 0.00 0.00 0.00 0.01 0.00
1.4: 0.09 0.05 0.00 0.00 0.01 0.00
1.6: 0.16 0.08 0.00 0.00 0.01 0.00
1.8: 0.03 0.01 0.00 0.00 0.00 0.01
2.0: 0.17 0.04 0.00 0.00 0.00 0.05
2.2: 0.26 0.05 0.01 0.00 0.00 0.07
2.4: 0.44 0.09 0.01 0.00 0.01 0.10
2.6: 0.52 0.11 0.01 0.00 0.03 0.12
2.8: 0.68 0.15 0.02 0.00 0.07 0.13
3.0: 0.75 0.16 0.02 0.00 0.10 0.14
3.2: 0.90 0.21 0.03 0.00 0.20 0.10
3.4: 0.75 0.18 0.03 0.00 0.20 0.06
3.6: 0.11 0.03 0.00 0.00 0.03 0.01
5.0: 0.08 0.01 0.01 0.02 0.00 0.00
5.2: 0.32 0.03 0.04 0.07 0.00 0.00
5.4: 0.29 0.03 0.03 0.06 0.00 0.00
5.6: 0.21 0.01 0.02 0.02 0.00 0.00
5.8: 0.40 0.02 0.04 0.01 0.00 0.00
6.0: 0.44 0.02 0.04 0.00 0.00 0.00
6.2: 0.61 0.03 0.06 0.00 0.00 0.00
6.4: 0.75 0.03 0.08 0.01 0.00 0.00

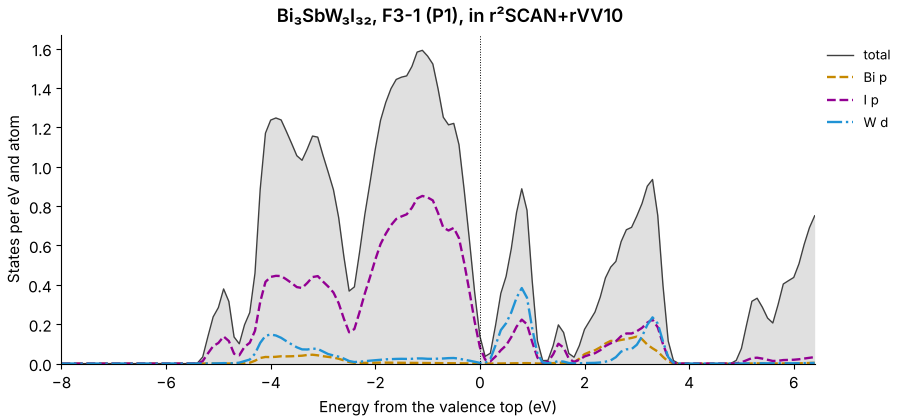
Density of states of F3-1, smeared by 0.1 eV. The gap on the k-mesh is 0.36 eV. The valence top has most weight on I p, and the conduction bottom on W d. No bands along a path were calculated for this cell of 39 atoms.

F3-3, an ordering of polymorph F3, has 39 atoms in the cell that was calculated.
Its relaxation, from the learned potential's structure, with the volume in Å³/atom, the pressure in GPa, the largest force in eV/Å and the energy in meV/atom above the last step's:
39.334 +0.85 0.264 +5.47
40.125 +0.60 0.255 +2.96
41.140 +0.10 0.099 +0.39
41.223 -0.02 0.150 +0.27
41.101 0.00 0.033 0.00
Relaxed:
P1; a 11.670, b 11.728, c 13.830, α 100.5, β 93.5, γ 119.0
Bi 0.960 0.346 0.009
Bi 0.513 0.080 0.043
Bi 0.686 0.523 0.015
Sb 0.384 0.646 0.010
W 0.669 0.501 0.521
W 0.342 0.837 0.534
W 0.990 0.166 0.506
I 0.134 0.026 0.162
I 0.609 0.660 0.641
I 0.936 0.595 0.147
I 0.918 0.299 0.632
I 0.958 0.131 0.865
I 0.916 0.632 0.630
I 0.800 0.161 0.143
I 0.218 0.439 0.139
I 0.054 0.990 0.357
I 0.664 0.251 0.887
I 0.223 0.009 0.965
I 0.121 0.565 0.891
I 0.928 0.963 0.594
I 0.651 0.738 0.144
I 0.521 0.840 0.891
I 0.533 0.328 0.166
I 0.829 0.685 0.883
I 0.398 0.884 0.173
I 0.404 0.433 0.878
I 0.269 0.966 0.679
I 0.269 0.640 0.633
I 0.731 0.334 0.406
I 0.422 0.366 0.411
I 0.077 0.334 0.389
I 0.426 0.708 0.402
I 0.750 0.021 0.391
I 0.747 0.660 0.394
I 0.400 0.030 0.440
I 0.235 0.273 0.604
I 0.591 0.973 0.642
I 0.587 0.330 0.644
I 0.097 0.694 0.423
Bi has 6 I at 2.88–3.33 Å; Sb has 6 I at 2.93–3.21 Å; W has 6 I at 2.57–3.04 Å; I–I contacts of 2.93–2.98 Å.
By those neighbours, the Bi polyhedra share edges with one another and form isolated groups; no two Sb share an anion; no two W share an anion. All the bonds between cations and anions together form isolated groups and sheets.

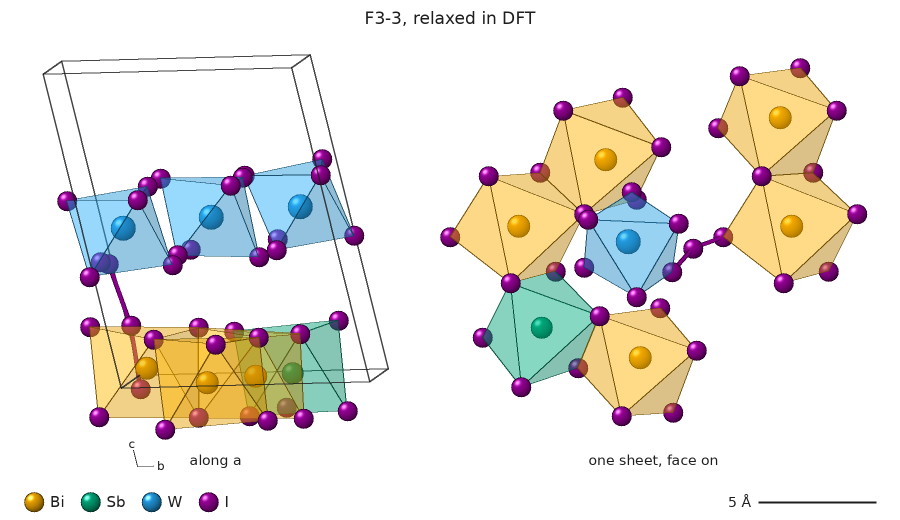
F3-3, relaxed in DFT, seen along a (left) and as one sheet, face on (right), with its conventional cell outlined. Polyhedra are drawn round Bi, Sb and W.

Volume 41.10 Å³/atom. Energy +3.1 meV/atom above DFT's lowest, where the learned potential had +2.9 above its own lowest of these.
On the final k-mesh, 3×3×2, the largest force is 0.072 eV/Å.
The gap is 0.36 eV, and the smallest direct one 0.41 eV.
The valence top lies at k = (0.000, 0.000, 0.500) in the calculated cell's axes, and is, by the weights at the k-mesh's own edge, 96% I p. Its inverse masses along x, y and z are 2.50, 2.68 and 0.27 per electron mass.
The conduction bottom lies at k = (-0.333, 0.333, 0.500) in the calculated cell's axes, and is, by the weights at the k-mesh's own edge, 70% W d and 27% I p. Its inverse masses along x, y and z are 0.88, 0.99 and 0.19 per electron mass.
The relaxation and the bands in r²SCAN+rVV10 took 8622 s on 16 CPU cores (AMD EPYC).
In our DFT code, on that code's own k-mesh, r²SCAN without rVV10 gives a gap of 0.26 eV and the hybrid with 8.3% exact exchange 0.56 eV. That share is 1/ε∞, with ε∞ = 12.12 from r²SCAN's linear response for S8, since this one's own ε∞ wasn't calculated. Adding the shift gives 0.65 eV.
The density of states per eV and atom, smeared by 0.1 eV, against the energy in eV from the valence top. An orbital's share counts only what lies in the atoms' spheres. Energies with no states are left out. Columns: total, Sb p, I p, I d, W s, W d, Bi p.
-5.2: 0.14 0.00 0.05 0.00 0.02 0.00 0.00
-5.0: 0.30 0.00 0.11 0.00 0.04 0.00 0.00
-4.8: 0.30 0.00 0.11 0.00 0.04 0.00 0.00
-4.6: 0.11 0.00 0.04 0.00 0.00 0.01 0.00
-4.4: 0.30 0.00 0.12 0.00 0.00 0.02 0.01
-4.2: 0.94 0.02 0.33 0.00 0.00 0.11 0.03
-4.0: 1.24 0.02 0.44 0.01 0.00 0.15 0.03
-3.8: 1.21 0.01 0.44 0.01 0.00 0.13 0.03
-3.6: 1.09 0.01 0.40 0.00 0.00 0.10 0.04
-3.4: 1.00 0.01 0.37 0.00 0.00 0.07 0.04
-3.2: 1.14 0.01 0.43 0.01 0.00 0.07 0.05
-3.0: 1.05 0.01 0.42 0.01 0.00 0.06 0.04
-2.8: 0.90 0.01 0.37 0.00 0.00 0.04 0.03
-2.6: 0.54 0.00 0.22 0.00 0.00 0.03 0.01
-2.4: 0.42 0.00 0.19 0.00 0.00 0.01 0.00
-2.2: 0.79 0.00 0.37 0.00 0.00 0.01 0.00
-2.0: 1.12 0.00 0.55 0.00 0.00 0.02 0.00
-1.8: 1.32 0.00 0.66 0.00 0.00 0.02 0.01
-1.6: 1.41 0.00 0.72 0.00 0.00 0.02 0.01
-1.4: 1.42 0.00 0.74 0.00 0.00 0.02 0.01
-1.2: 1.54 0.00 0.82 0.00 0.00 0.03 0.00
-1.0: 1.50 0.00 0.81 0.00 0.00 0.02 0.00
-0.8: 1.45 0.00 0.79 0.00 0.00 0.03 0.00
-0.6: 1.26 0.00 0.70 0.00 0.00 0.03 0.00
-0.4: 1.12 0.00 0.64 0.00 0.00 0.03 0.00
-0.2: 0.63 0.00 0.37 0.00 0.00 0.02 0.00
0.0: 0.13 0.00 0.08 0.00 0.00 0.00 0.00
0.2: 0.05 0.00 0.01 0.00 0.00 0.02 0.00
0.4: 0.36 0.00 0.07 0.00 0.00 0.17 0.00
0.6: 0.58 0.00 0.13 0.01 0.00 0.26 0.00
0.8: 0.89 0.00 0.22 0.01 0.00 0.38 0.00
1.0: 0.42 0.00 0.11 0.00 0.00 0.18 0.00
1.2: 0.02 0.00 0.00 0.00 0.00 0.01 0.00
1.4: 0.10 0.00 0.05 0.00 0.00 0.01 0.00
1.6: 0.15 0.00 0.08 0.00 0.00 0.01 0.00
1.8: 0.05 0.00 0.01 0.00 0.00 0.00 0.01
2.0: 0.20 0.02 0.04 0.00 0.00 0.00 0.04
2.2: 0.31 0.04 0.06 0.01 0.00 0.00 0.06
2.4: 0.42 0.05 0.09 0.01 0.00 0.01 0.08
2.6: 0.51 0.03 0.11 0.01 0.00 0.04 0.11
2.8: 0.68 0.04 0.15 0.02 0.00 0.07 0.13
3.0: 0.72 0.04 0.16 0.02 0.00 0.09 0.13
3.2: 0.85 0.02 0.19 0.03 0.00 0.20 0.10
3.4: 0.80 0.01 0.19 0.03 0.00 0.20 0.09
3.6: 0.11 0.00 0.03 0.00 0.00 0.03 0.01
5.0: 0.08 0.00 0.01 0.01 0.02 0.00 0.00
5.2: 0.32 0.00 0.03 0.04 0.07 0.00 0.00
5.4: 0.28 0.00 0.02 0.03 0.06 0.00 0.00
5.6: 0.22 0.00 0.01 0.02 0.02 0.00 0.00
5.8: 0.41 0.00 0.02 0.04 0.01 0.00 0.00
6.0: 0.42 0.00 0.02 0.04 0.00 0.00 0.00
6.2: 0.61 0.00 0.03 0.06 0.00 0.00 0.00

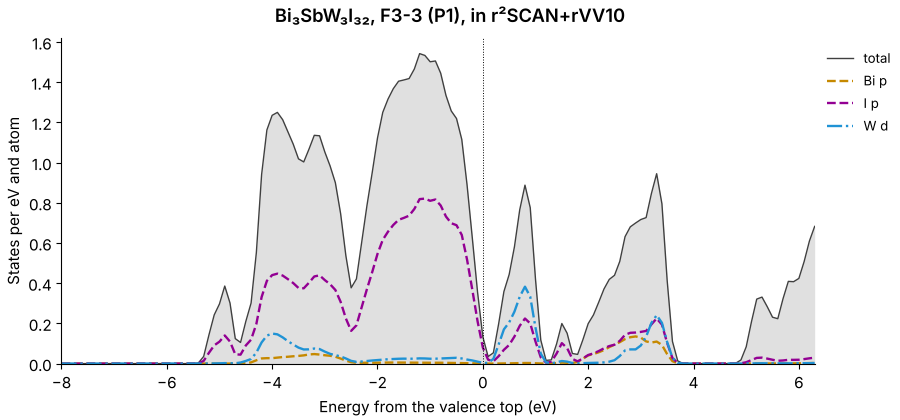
Density of states of F3-3, smeared by 0.1 eV. The gap on the k-mesh is 0.36 eV. The valence top has most weight on I p, and the conduction bottom on W d. No bands along a path were calculated for this cell of 39 atoms.

F3-4, an ordering of polymorph F3, has 39 atoms in the cell that was calculated.
Its relaxation, from the learned potential's structure, with the volume in Å³/atom, the pressure in GPa, the largest force in eV/Å and the energy in meV/atom above the last step's:
39.411 +0.83 0.276 +5.52
40.204 +0.56 0.265 +3.10
41.110 +0.06 0.085 +0.22
41.376 -0.04 0.034 0.00
Relaxed:
P1; a 11.711, b 11.740, c 13.877, α 100.7, β 93.4, γ 119.1
Bi 0.386 0.648 0.009
Bi 0.959 0.347 0.006
Bi 0.689 0.523 0.015
Sb 0.519 0.084 0.042
W 0.667 0.499 0.522
W 0.340 0.837 0.535
W 0.988 0.163 0.503
I 0.135 0.026 0.160
I 0.607 0.660 0.641
I 0.937 0.595 0.147
I 0.918 0.298 0.629
I 0.962 0.134 0.863
I 0.914 0.633 0.631
I 0.794 0.160 0.140
I 0.217 0.442 0.140
I 0.052 0.990 0.355
I 0.671 0.257 0.886
I 0.227 0.010 0.968
I 0.116 0.564 0.889
I 0.928 0.963 0.592
I 0.652 0.737 0.146
I 0.525 0.845 0.888
I 0.537 0.320 0.167
I 0.829 0.689 0.886
I 0.409 0.900 0.171
I 0.407 0.428 0.878
I 0.270 0.968 0.681
I 0.268 0.641 0.634
I 0.731 0.333 0.408
I 0.422 0.364 0.410
I 0.075 0.331 0.386
I 0.423 0.707 0.402
I 0.748 0.019 0.391
I 0.746 0.657 0.395
I 0.396 0.028 0.440
I 0.233 0.274 0.602
I 0.590 0.973 0.641
I 0.584 0.329 0.643
I 0.096 0.694 0.425
Bi has 6 I at 2.87–3.39 Å; Sb has 6 I at 2.89–3.25 Å; W has 6 I at 2.58–3.00 Å; I–I contacts of 2.94–2.97 Å.
By those neighbours, the Bi polyhedra share edges with one another and form chains; no two Sb share an anion; no two W share an anion. All the bonds between cations and anions together form isolated groups and sheets.

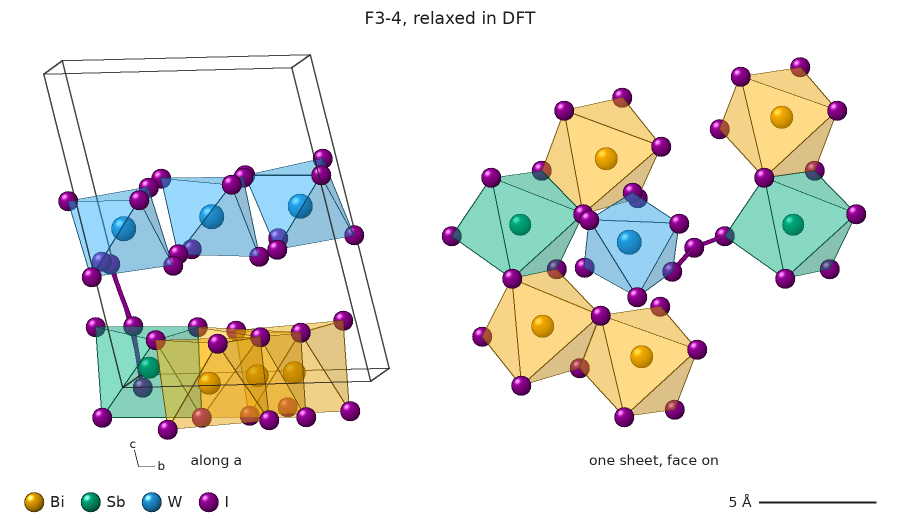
F3-4, relaxed in DFT, seen along a (left) and as one sheet, face on (right), with its conventional cell outlined. Polyhedra are drawn round Bi, Sb and W.

Volume 41.38 Å³/atom. Energy +3.4 meV/atom above DFT's lowest, where the learned potential had +3.6 above its own lowest of these.
On the final k-mesh, 3×3×2, the largest force is 0.075 eV/Å.
The gap is 0.35 eV, and the smallest direct one 0.39 eV.
The valence top lies at k = (0.000, 0.000, 0.500) in the calculated cell's axes, and is, by the weights at the k-mesh's own edge, 96% I p. Its inverse masses along x, y and z are 2.42, 2.92 and 0.21 per electron mass.
The conduction bottom lies at k = (-0.333, 0.333, 0.500) in the calculated cell's axes, and is, by the weights at the k-mesh's own edge, 70% W d and 27% I p. Its inverse masses along x, y and z are 0.87, 1.03 and 0.20 per electron mass.
The relaxation and the bands in r²SCAN+rVV10 took 6741 s on 16 CPU cores (AMD EPYC).
In our DFT code, on that code's own k-mesh, r²SCAN without rVV10 gives a gap of 0.26 eV and the hybrid with 8.3% exact exchange 0.55 eV. That share is 1/ε∞, with ε∞ = 12.12 from r²SCAN's linear response for S8, since this one's own ε∞ wasn't calculated. Adding the shift gives 0.65 eV.
The density of states per eV and atom, smeared by 0.1 eV, against the energy in eV from the valence top. An orbital's share counts only what lies in the atoms' spheres. Energies with no states are left out. Columns: total, Sb p, I p, I d, W s, W d, Bi p.
-5.2: 0.12 0.00 0.04 0.00 0.02 0.00 0.00
-5.0: 0.31 0.00 0.11 0.00 0.04 0.00 0.00
-4.8: 0.32 0.00 0.11 0.00 0.04 0.00 0.00
-4.6: 0.09 0.00 0.04 0.00 0.00 0.00 0.00
-4.4: 0.28 0.00 0.11 0.00 0.00 0.02 0.00
-4.2: 0.88 0.02 0.31 0.00 0.00 0.10 0.03
-4.0: 1.26 0.02 0.45 0.01 0.00 0.15 0.03
-3.8: 1.21 0.01 0.44 0.01 0.00 0.13 0.03
-3.6: 1.13 0.01 0.41 0.01 0.00 0.10 0.04
-3.4: 1.02 0.01 0.38 0.00 0.00 0.07 0.04
-3.2: 1.11 0.01 0.42 0.01 0.00 0.08 0.04
-3.0: 1.08 0.01 0.43 0.01 0.00 0.06 0.04
-2.8: 0.92 0.01 0.38 0.00 0.00 0.04 0.04
-2.6: 0.55 0.00 0.23 0.00 0.00 0.03 0.02
-2.4: 0.40 0.00 0.18 0.00 0.00 0.01 0.00
-2.2: 0.75 0.00 0.35 0.00 0.00 0.01 0.00
-2.0: 1.10 0.00 0.53 0.00 0.00 0.02 0.00
-1.8: 1.33 0.00 0.66 0.00 0.00 0.02 0.00
-1.6: 1.43 0.00 0.73 0.00 0.00 0.02 0.00
-1.4: 1.43 0.00 0.74 0.00 0.00 0.02 0.00
-1.2: 1.54 0.00 0.82 0.00 0.00 0.03 0.00
-1.0: 1.59 0.00 0.86 0.00 0.00 0.02 0.00
-0.8: 1.40 0.00 0.77 0.00 0.00 0.02 0.00
-0.6: 1.26 0.00 0.70 0.00 0.00 0.03 0.00
-0.4: 1.11 0.00 0.64 0.00 0.00 0.02 0.00
-0.2: 0.61 0.00 0.36 0.00 0.00 0.01 0.00
0.0: 0.13 0.00 0.08 0.00 0.00 0.00 0.00
0.2: 0.06 0.00 0.01 0.00 0.00 0.03 0.00
0.4: 0.36 0.00 0.07 0.00 0.00 0.17 0.00
0.6: 0.60 0.00 0.14 0.01 0.00 0.27 0.00
0.8: 0.89 0.00 0.22 0.01 0.00 0.39 0.00
1.0: 0.39 0.00 0.10 0.00 0.00 0.16 0.00
1.2: 0.01 0.00 0.00 0.00 0.00 0.00 0.00
1.4: 0.07 0.00 0.03 0.00 0.00 0.00 0.00
1.6: 0.18 0.00 0.09 0.00 0.00 0.01 0.00
1.8: 0.04 0.00 0.01 0.00 0.00 0.00 0.01
2.0: 0.19 0.02 0.04 0.00 0.00 0.00 0.03
2.2: 0.30 0.03 0.06 0.01 0.00 0.00 0.06
2.4: 0.46 0.05 0.09 0.01 0.00 0.01 0.10
2.6: 0.47 0.04 0.10 0.01 0.00 0.02 0.10
2.8: 0.68 0.04 0.15 0.02 0.00 0.08 0.12
3.0: 0.76 0.03 0.17 0.02 0.00 0.10 0.14
3.2: 0.88 0.01 0.20 0.03 0.00 0.20 0.12
3.4: 0.74 0.01 0.18 0.03 0.00 0.20 0.08
3.6: 0.10 0.00 0.03 0.00 0.00 0.03 0.01
5.0: 0.07 0.00 0.01 0.01 0.02 0.00 0.00
5.2: 0.32 0.00 0.03 0.04 0.07 0.00 0.00
5.4: 0.29 0.00 0.03 0.03 0.06 0.00 0.00
5.6: 0.23 0.00 0.01 0.02 0.02 0.00 0.00
5.8: 0.42 0.00 0.02 0.04 0.01 0.00 0.00
6.0: 0.44 0.00 0.02 0.04 0.00 0.00 0.00
6.2: 0.58 0.00 0.02 0.06 0.00 0.00 0.00

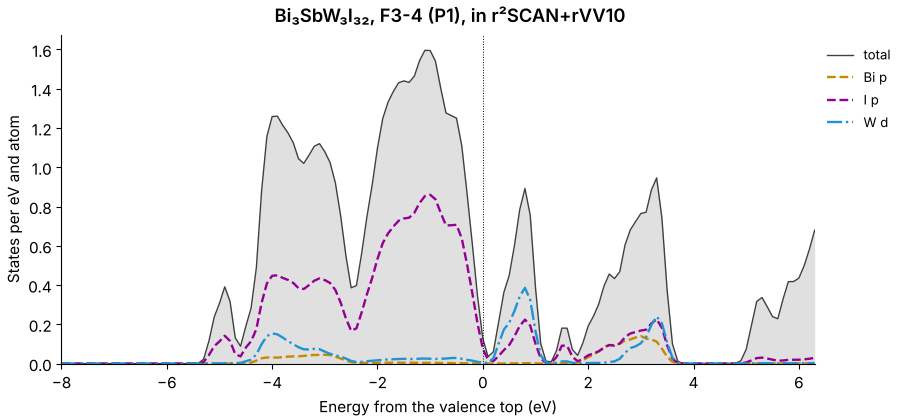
Density of states of F3-4, smeared by 0.1 eV. The gap on the k-mesh is 0.35 eV. The valence top has most weight on I p, and the conduction bottom on W d. No bands along a path were calculated for this cell of 39 atoms.

S10, an ordered state, has 39 atoms in the cell that was calculated.
Relaxed:
P1; a 7.581, b 14.534, c 16.784, α 107.0, β 93.2, γ 103.7
Bi 0.133 0.450 0.387
Bi 0.377 0.812 0.975
Bi 0.848 0.802 0.839
Sb 0.667 0.496 0.533
W 0.780 0.314 0.857
W 0.859 0.156 0.816
W 0.102 0.311 0.859
I 0.946 0.664 0.678
I 0.774 0.944 0.007
I 0.845 0.823 0.524
I 0.125 0.176 0.943
I 0.438 0.330 0.387
I 0.113 0.173 0.705
I 0.642 0.988 0.488
I 0.493 0.417 0.887
I 0.034 0.928 0.332
I 0.345 0.546 0.245
I 0.247 0.927 0.864
I 0.756 0.794 0.198
I 0.485 0.360 0.141
I 0.972 0.687 0.949
I 0.217 0.902 0.541
I 0.010 0.428 0.006
I 0.282 0.734 0.309
I 0.460 0.665 0.062
I 0.959 0.370 0.516
I 0.977 0.101 0.290
I 0.616 0.182 0.701
I 0.491 0.411 0.645
I 0.716 0.941 0.751
I 0.859 0.560 0.375
I 0.996 0.429 0.773
I 0.632 0.180 0.938
I 0.926 0.270 0.237
I 0.393 0.155 0.141
I 0.322 0.947 0.146
I 0.493 0.127 0.446
I 0.418 0.629 0.529
I 0.452 0.670 0.809
Bi has 6 I at 2.94–3.39 Å; Sb has 5 I at 2.78–3.17 Å; W has 5 I at 2.75–2.94 Å; I–I contacts of 2.74–3.20 Å; W–W contacts of 2.43–2.45 Å.
By those neighbours, the Bi polyhedra share edges with one another and form isolated groups and chains; no two Sb share an anion; the W polyhedra share corners and edges with one another and form chains. All the bonds between cations and anions together form isolated groups and chains.
Volume 43.63 Å³/atom. Energy +16.0 meV/atom above DFT's lowest, where the learned potential had +1.5 above its own lowest of these.
On the final k-mesh, 3×2×2, the largest force is 0.065 eV/Å.
The gap is 1.05 eV, and the smallest direct one 1.08 eV.
The valence top lies at k = (0.333, 0.000, 0.500) in the calculated cell's axes, and is, by the weights at the k-mesh's own edge, 58% W d and 39% I p. Its inverse masses along x, y and z are 0.46, 0.24 and 0.02 per electron mass.
The conduction bottom lies at k = (0.000, 0.000, 0.500) in the calculated cell's axes, and is, by the weights at the k-mesh's own edge, 89% I p and 6% I s. Its inverse masses along x, y and z are 0.38, 0.90 and 0.05 per electron mass.
The relaxation and the bands in r²SCAN+rVV10 took 7604 s on 16 CPU cores (Intel(R) Xeon(R) Processor).
In our DFT code, on that code's own k-mesh, r²SCAN without rVV10 gives a gap of 1.07 eV and the hybrid with 8.3% exact exchange 1.47 eV. That share is 1/ε∞, with ε∞ = 12.12 from r²SCAN's linear response for S8, since this one's own ε∞ wasn't calculated. Adding the shift gives 1.46 eV.

S13, an ordered state, has 39 atoms in the cell that was calculated.
Its relaxation, from the learned potential's structure, with the volume in Å³/atom, the pressure in GPa, the largest force in eV/Å and the energy in meV/atom above the last step's:
42.427 +0.60 0.724 +4.74
43.281 +0.38 0.737 +3.43
43.500 +0.27 0.508 +1.60
44.033 -0.04 0.188 +0.27
44.090 -0.01 0.174 +0.25
44.008 -0.01 0.069 +0.08
44.074 0.00 0.070 +0.05
44.085 -0.01 0.013 0.00
Relaxed:
P1; a 7.610, b 14.959, c 16.618, α 108.8, β 93.0, γ 104.0
Bi 0.139 0.445 0.394
Bi 0.377 0.813 0.976
Bi 0.850 0.807 0.837
Sb 0.670 0.492 0.538
W 0.783 0.308 0.858
W 0.863 0.153 0.810
W 0.105 0.306 0.859
I 0.950 0.667 0.676
I 0.773 0.949 0.007
I 0.780 0.811 0.476
I 0.131 0.171 0.936
I 0.445 0.330 0.384
I 0.113 0.174 0.698
I 0.614 0.992 0.468
I 0.498 0.411 0.893
I 0.045 0.948 0.334
I 0.386 0.544 0.261
I 0.253 0.925 0.865
I 0.757 0.809 0.204
I 0.482 0.357 0.139
I 0.970 0.694 0.946
I 0.132 0.891 0.561
I 0.014 0.420 0.012
I 0.381 0.737 0.359
I 0.437 0.675 0.072
I 0.957 0.363 0.517
I 0.977 0.110 0.288
I 0.615 0.178 0.697
I 0.504 0.408 0.651
I 0.732 0.938 0.739
I 0.886 0.563 0.385
I 0.997 0.425 0.779
I 0.637 0.174 0.935
I 0.926 0.271 0.233
I 0.392 0.157 0.139
I 0.329 0.958 0.148
I 0.479 0.137 0.443
I 0.411 0.613 0.546
I 0.459 0.670 0.810
Bi has 6 I at 2.94–3.43 Å; Sb has 5 I at 2.78–3.21 Å; W has 5 I at 2.75–2.95 Å; I–I contacts of 2.75–3.16 Å; W–W contacts of 2.43–2.45 Å.
By those neighbours, the Bi polyhedra share edges with one another and form isolated groups and chains; no two Sb share an anion; the W polyhedra share corners and edges with one another and form chains. All the bonds between cations and anions together form isolated groups and chains.

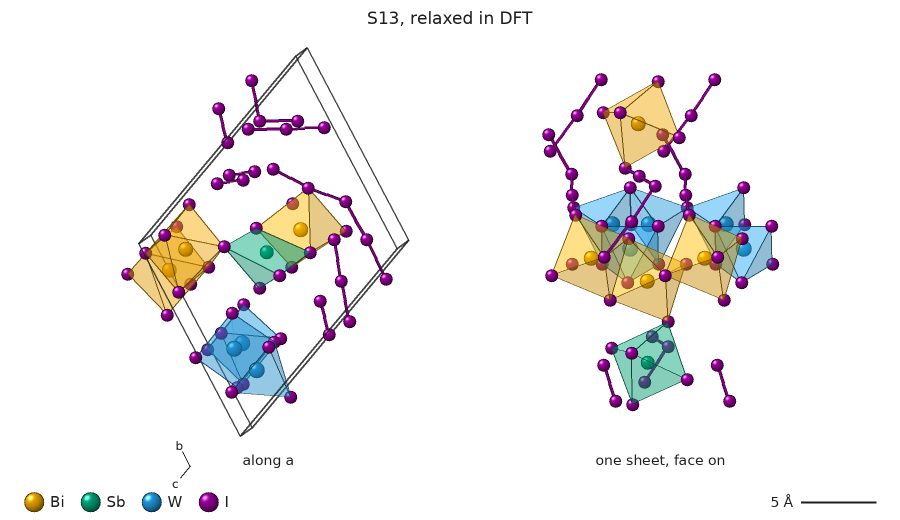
S13, relaxed in DFT, seen along a (left) and as one sheet, face on (right), with its conventional cell outlined. Polyhedra are drawn round Bi, Sb and W.

Volume 44.09 Å³/atom. Energy +14.5 meV/atom above DFT's lowest, where the learned potential had +1.6 above its own lowest of these.
On the final k-mesh, 3×2×2, the largest force is 0.058 eV/Å.
The gap is 1.07 eV, and the smallest direct one 1.08 eV.
The valence top lies at k = (0.333, 0.000, 0.000) in the calculated cell's axes, and is, by the weights at the k-mesh's own edge, 59% W d and 39% I p. Its inverse masses along x, y and z are 0.48, 0.26 and 0.01 per electron mass.
The conduction bottom lies at k = (0.000, 0.000, 0.500) in the calculated cell's axes, and is, by the weights at the k-mesh's own edge, 91% I p and 5% I s. Its inverse masses along x, y and z are 0.15, 0.26 and 0.03 per electron mass.
The relaxation and the bands in r²SCAN+rVV10 took 10975 s on 16 CPU cores (Intel(R) Xeon(R) Processor).
In our DFT code, on that code's own k-mesh, r²SCAN without rVV10 gives a gap of 1.08 eV and the hybrid with 8.3% exact exchange 1.48 eV. That share is 1/ε∞, with ε∞ = 12.12 from r²SCAN's linear response for S8, since this one's own ε∞ wasn't calculated. Adding the shift gives 1.47 eV.
The density of states per eV and atom, smeared by 0.1 eV, against the energy in eV from the valence top. An orbital's share counts only what lies in the atoms' spheres. Energies with no states are left out. Columns: total, I p, I d, W d, Bi p.
-5.8: 0.06 0.02 0.00 0.00 0.00
-5.6: 0.18 0.05 0.00 0.00 0.00
-5.4: 0.02 0.01 0.00 0.00 0.00
-5.2: 0.06 0.03 0.00 0.00 0.00
-5.0: 0.39 0.16 0.00 0.03 0.00
-4.8: 0.59 0.22 0.00 0.06 0.00
-4.6: 0.78 0.31 0.00 0.09 0.01
-4.4: 0.73 0.29 0.00 0.09 0.01
-4.2: 0.84 0.32 0.00 0.08 0.03
-4.0: 0.75 0.27 0.00 0.03 0.04
-3.8: 0.76 0.28 0.00 0.02 0.05
-3.6: 0.70 0.27 0.00 0.02 0.03
-3.4: 0.65 0.25 0.00 0.01 0.04
-3.2: 0.79 0.31 0.00 0.01 0.04
-3.0: 0.77 0.32 0.00 0.03 0.03
-2.8: 0.96 0.41 0.00 0.05 0.02
-2.6: 0.93 0.40 0.00 0.05 0.01
-2.4: 1.03 0.45 0.00 0.06 0.01
-2.2: 1.10 0.50 0.00 0.06 0.01
-2.0: 1.18 0.56 0.00 0.06 0.01
-1.8: 1.52 0.74 0.01 0.06 0.00
-1.6: 1.50 0.76 0.01 0.04 0.00
-1.4: 1.55 0.80 0.01 0.04 0.00
-1.2: 1.57 0.82 0.01 0.05 0.00
-1.0: 1.56 0.83 0.00 0.05 0.00
-0.8: 1.40 0.75 0.00 0.05 0.00
-0.6: 1.09 0.59 0.00 0.03 0.00
-0.4: 0.57 0.32 0.00 0.01 0.00
-0.2: 0.20 0.08 0.00 0.04 0.00
0.0: 0.15 0.04 0.00 0.06 0.00
0.2: 0.02 0.00 0.00 0.01 0.00
1.0: 0.15 0.08 0.00 0.00 0.00
1.2: 0.16 0.07 0.00 0.03 0.00
1.4: 0.43 0.12 0.01 0.16 0.00
1.6: 0.77 0.28 0.01 0.20 0.01
1.8: 0.77 0.30 0.01 0.17 0.02
2.0: 0.38 0.15 0.01 0.03 0.03
2.2: 0.47 0.10 0.01 0.04 0.08
2.4: 0.72 0.15 0.02 0.10 0.14
2.6: 0.55 0.12 0.01 0.04 0.13
2.8: 0.53 0.11 0.01 0.04 0.12
3.0: 0.65 0.12 0.02 0.12 0.10
3.2: 0.89 0.17 0.03 0.22 0.10
3.4: 0.55 0.09 0.02 0.20 0.03
3.6: 0.12 0.02 0.00 0.05 0.00
4.2: 0.06 0.01 0.00 0.01 0.00
4.4: 0.04 0.01 0.00 0.00 0.00
4.6: 0.17 0.02 0.01 0.01 0.00
4.8: 0.16 0.02 0.01 0.01 0.00
5.0: 0.09 0.01 0.01 0.01 0.00
5.2: 0.05 0.00 0.00 0.00 0.00
5.4: 0.29 0.02 0.02 0.01 0.00
5.6: 0.52 0.03 0.04 0.01 0.00
5.8: 0.62 0.03 0.06 0.01 0.00
6.0: 0.75 0.04 0.08 0.01 0.00

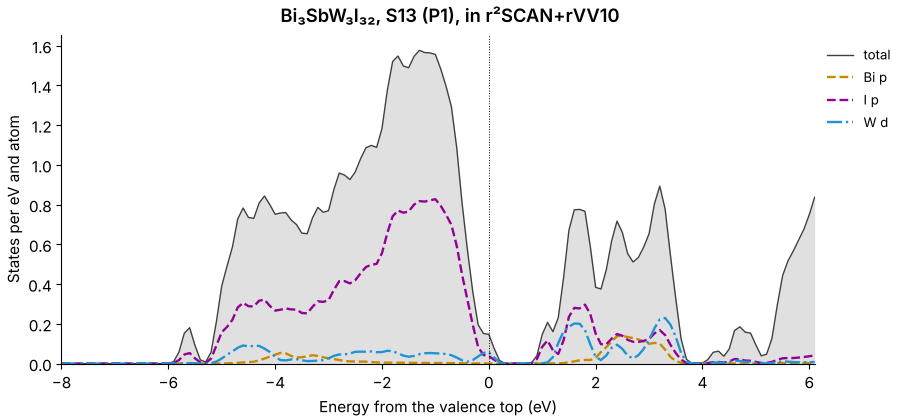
Density of states of S13, smeared by 0.1 eV. The gap on the k-mesh is 1.07 eV. The valence top has most weight on W d, and the conduction bottom on I p. No bands along a path were calculated for this cell of 39 atoms.

S139, an ordered state, has 39 atoms in the cell that was calculated.
Relaxed:
P1; a 10.084, b 13.111, c 14.387, α 63.8, β 75.7, γ 78.1
Bi 0.213 0.903 0.090
Bi 0.799 0.477 0.430
Bi 0.477 0.824 0.455
Sb 0.577 0.386 0.799
W 0.768 0.899 0.697
W 0.862 0.688 0.837
W 0.628 0.808 0.903
I 0.781 0.641 0.523
I 0.752 0.184 0.861
I 0.283 0.986 0.519
I 0.466 0.331 0.323
I 0.522 0.011 0.753
I 0.996 0.778 0.630
I 0.734 0.599 0.042
I 0.120 0.613 0.898
I 0.892 0.093 0.591
I 0.562 0.908 0.044
I 0.030 0.093 0.195
I 0.618 0.711 0.771
I 0.337 0.292 0.841
I 0.754 0.319 0.305
I 0.247 0.788 0.362
I 0.882 0.880 0.863
I 0.374 0.637 0.647
I 0.615 0.646 0.300
I 0.582 0.352 0.579
I 0.907 0.481 0.812
I 0.364 0.730 0.000
I 0.691 0.959 0.502
I 0.955 0.294 0.011
I 0.975 0.780 0.172
I 0.133 0.051 0.892
I 0.174 0.537 0.490
I 0.518 0.410 0.990
I 0.611 0.052 0.224
I 0.118 0.466 0.129
I 0.339 0.100 0.191
I 0.055 0.331 0.609
I 0.155 0.325 0.340
Bi has 3 or 4 I at 2.85–3.42 Å (uncounted ones from 3.43); Sb has 3 I at 2.76–2.81 Å; W has 6 I at 2.70–2.85 Å; I–I contacts of 2.80–3.12 Å; W–W contacts of 2.76–2.78 Å.
By those neighbours, no two Bi share an anion; no two Sb share an anion; the W polyhedra share faces with one another and form isolated groups. All the bonds between cations and anions together form isolated groups.
Volume 42.14 Å³/atom. Energy +34.0 meV/atom above DFT's lowest, where the learned potential had +6.5 above its own lowest of these.
On the final k-mesh, 3×2×2, the largest force is 0.072 eV/Å.
The gap is 0.34 eV, and the smallest direct one 0.44 eV.
The valence top lies at k = (0.000, 0.500, 0.500) in the calculated cell's axes in the up spin, and is, by the weights at the k-mesh's own edge, 50% W d and 48% I p. Its inverse masses along x, y and z are 0.22, 0.16 and 0.35 per electron mass.
The conduction bottom lies at k = (0.000, 0.500, 0.000) in the calculated cell's axes in the down spin, and is, by the weights at the k-mesh's own edge, 64% W d and 33% I p. Its inverse masses along x, y and z are 0.36, 0.14 and 0.06 per electron mass.
The net moment's size is 2.00 μB for the 39 atoms, with I -0.01 to 0.05 and W -0.14 to 0.75 in the atoms' spheres.
The relaxation and the bands in r²SCAN+rVV10 took 14985 s on 16 CPU cores (AMD EPYC), not counting earlier runs of it.

S16, an ordered state, has 39 atoms in the cell that was calculated.
Its relaxation, from the learned potential's structure, with the volume in Å³/atom, the pressure in GPa, the largest force in eV/Å and the energy in meV/atom above the last step's:
42.394 +0.60 0.802 +5.91
43.247 +0.40 0.807 +4.72
43.659 +0.11 0.158 +0.85
43.705 +0.04 0.082 +0.19
43.759 -0.01 0.026 +0.10
43.759 0.00 0.116 +0.23
44.640 -0.16 0.090 +0.66
43.787 +0.01 0.052 +0.04
43.881 -0.01 0.015 0.00
Relaxed:
P1; a 7.664, b 14.400, c 17.015, α 108.3, β 95.6, γ 102.7
Bi 0.115 0.490 0.402
Bi 0.393 0.809 0.990
Bi 0.846 0.791 0.853
Sb 0.637 0.499 0.536
W 0.765 0.302 0.853
W 0.846 0.141 0.813
W 0.085 0.300 0.856
I 0.462 0.659 0.821
I 0.253 0.918 0.883
I 0.067 0.863 0.615
I 0.123 0.166 0.939
I 0.416 0.363 0.378
I 0.088 0.158 0.704
I 0.801 0.911 0.507
I 0.474 0.405 0.883
I 0.051 0.001 0.336
I 0.343 0.616 0.293
I 0.992 0.683 0.965
I 0.795 0.821 0.207
I 0.468 0.366 0.132
I 0.779 0.947 0.016
I 0.304 0.910 0.506
I 0.005 0.422 0.003
I 0.087 0.704 0.239
I 0.524 0.657 0.077
I 0.924 0.371 0.501
I 0.964 0.155 0.273
I 0.589 0.160 0.697
I 0.462 0.387 0.627
I 0.933 0.645 0.700
I 0.846 0.610 0.410
I 0.964 0.414 0.770
I 0.632 0.171 0.935
I 0.927 0.329 0.227
I 0.414 0.170 0.140
I 0.350 0.953 0.154
I 0.561 0.967 0.399
I 0.397 0.643 0.559
I 0.713 0.921 0.752
Bi has 6 I at 2.96–3.34 Å; Sb has 5 I at 2.79–3.21 Å; W has 5 I at 2.74–2.95 Å; I–I contacts of 2.79–3.18 Å; W–W contacts of 2.43–2.45 Å.
By those neighbours, the Bi polyhedra share edges with one another and form isolated groups and chains; no two Sb share an anion; the W polyhedra share corners and edges with one another and form chains. All the bonds between cations and anions together form isolated groups and chains.

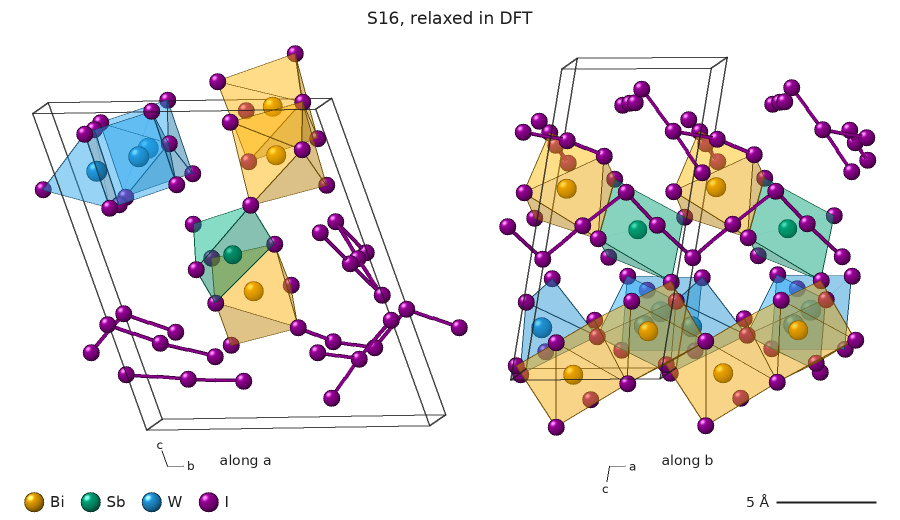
S16, relaxed in DFT, seen along a (left) and along b (right), with its conventional cell outlined. Polyhedra are drawn round Bi, Sb and W.

Volume 43.88 Å³/atom. Energy +15.1 meV/atom above DFT's lowest, where the learned potential had +1.8 above its own lowest of these.
On the final k-mesh, 3×2×2, the largest force is 0.010 eV/Å.
The gap is 1.15 eV, and the smallest direct one 1.15 eV.
The valence top lies at k = (0.333, 0.000, 0.000) in the calculated cell's axes, and is, by the weights at the k-mesh's own edge, 58% W d and 39% I p. Its inverse masses along x, y and z are 0.47, 0.17 and 0.03 per electron mass.
The conduction bottom lies at k = (0.333, 0.500, 0.500) in the calculated cell's axes, and is, by the weights at the k-mesh's own edge, 90% I p and 4% I s. Its inverse masses along x, y and z are 0.20, 0.12 and 0.01 per electron mass.
The relaxation and the bands in r²SCAN+rVV10 took 15778 s on 16 CPU cores (AMD EPYC).
In our DFT code, on that code's own k-mesh, r²SCAN without rVV10 gives a gap of 1.16 eV and the hybrid with 8.3% exact exchange 1.59 eV. That share is 1/ε∞, with ε∞ = 12.12 from r²SCAN's linear response for S8, since this one's own ε∞ wasn't calculated. Adding the shift gives 1.58 eV.
The density of states per eV and atom, smeared by 0.1 eV, against the energy in eV from the valence top. An orbital's share counts only what lies in the atoms' spheres. Energies with no states are left out. Columns: total, Sb p, I p, I d, W d, Bi p.
-5.8: 0.05 0.00 0.02 0.00 0.00 0.00
-5.6: 0.19 0.00 0.05 0.00 0.00 0.00
-5.4: 0.02 0.00 0.01 0.00 0.00 0.00
-5.2: 0.06 0.00 0.03 0.00 0.00 0.00
-5.0: 0.49 0.00 0.20 0.00 0.03 0.00
-4.8: 0.84 0.00 0.34 0.00 0.06 0.00
-4.6: 0.76 0.00 0.29 0.00 0.09 0.00
-4.4: 0.61 0.00 0.23 0.00 0.09 0.01
-4.2: 0.77 0.01 0.28 0.00 0.08 0.03
-4.0: 0.73 0.02 0.25 0.00 0.03 0.05
-3.8: 0.72 0.02 0.26 0.00 0.02 0.05
-3.6: 0.65 0.01 0.25 0.00 0.02 0.03
-3.4: 0.73 0.01 0.28 0.00 0.02 0.04
-3.2: 0.84 0.02 0.34 0.00 0.01 0.04
-3.0: 0.89 0.01 0.37 0.00 0.03 0.03
-2.8: 0.84 0.01 0.36 0.00 0.04 0.02
-2.6: 1.03 0.00 0.45 0.00 0.05 0.01
-2.4: 1.01 0.00 0.46 0.00 0.05 0.01
-2.2: 1.12 0.00 0.52 0.00 0.06 0.01
-2.0: 1.26 0.00 0.59 0.00 0.07 0.00
-1.8: 1.50 0.00 0.73 0.01 0.06 0.00
-1.6: 1.53 0.00 0.78 0.01 0.04 0.00
-1.4: 1.53 0.00 0.79 0.01 0.04 0.00
-1.2: 1.60 0.00 0.84 0.00 0.05 0.00
-1.0: 1.52 0.00 0.81 0.00 0.05 0.00
-0.8: 1.29 0.00 0.69 0.00 0.05 0.00
-0.6: 0.96 0.00 0.52 0.00 0.03 0.00
-0.4: 0.54 0.00 0.30 0.00 0.01 0.00
-0.2: 0.15 0.00 0.06 0.00 0.04 0.00
0.0: 0.15 0.00 0.04 0.00 0.06 0.00
0.2: 0.02 0.00 0.00 0.00 0.01 0.00
1.0: 0.06 0.00 0.03 0.00 0.00 0.00
1.2: 0.34 0.00 0.17 0.01 0.03 0.00
1.4: 0.64 0.00 0.24 0.01 0.16 0.01
1.6: 0.73 0.00 0.24 0.01 0.21 0.02
1.8: 0.64 0.00 0.24 0.01 0.16 0.01
2.0: 0.30 0.01 0.09 0.01 0.03 0.03
2.2: 0.61 0.04 0.13 0.01 0.05 0.12
2.4: 0.70 0.04 0.14 0.02 0.09 0.14
2.6: 0.52 0.02 0.11 0.01 0.04 0.13
2.8: 0.54 0.02 0.11 0.01 0.05 0.12
3.0: 0.71 0.05 0.13 0.02 0.12 0.11
3.2: 0.77 0.05 0.14 0.02 0.21 0.07
3.4: 0.51 0.01 0.08 0.02 0.21 0.02
3.6: 0.11 0.00 0.02 0.00 0.05 0.00
4.2: 0.05 0.00 0.01 0.00 0.00 0.00
4.4: 0.05 0.00 0.01 0.00 0.00 0.00
4.6: 0.18 0.00 0.02 0.01 0.01 0.00
4.8: 0.20 0.00 0.02 0.01 0.01 0.00
5.0: 0.05 0.00 0.00 0.00 0.00 0.00
5.2: 0.07 0.00 0.00 0.00 0.00 0.00
5.4: 0.34 0.00 0.02 0.03 0.01 0.00
5.6: 0.57 0.00 0.03 0.05 0.01 0.00
5.8: 0.64 0.00 0.03 0.06 0.01 0.00
6.0: 0.77 0.00 0.04 0.08 0.01 0.00

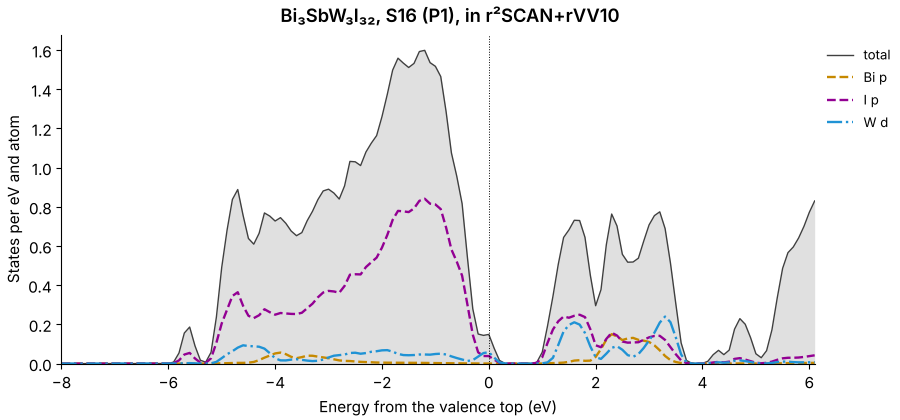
Density of states of S16, smeared by 0.1 eV. The gap on the k-mesh is 1.15 eV. The valence top has most weight on W d, and the conduction bottom on I p. No bands along a path were calculated for this cell of 39 atoms.

S17, an ordered state, has 39 atoms in the cell that was calculated.
Its relaxation, from the learned potential's structure, with the volume in Å³/atom, the pressure in GPa, the largest force in eV/Å and the energy in meV/atom above the last step's:
42.340 +0.60 0.749 +4.42
43.192 +0.38 0.741 +3.29
43.474 +0.08 0.105 +0.54
43.573 -0.02 0.050 +0.34
43.614 -0.01 0.037 +0.29
43.614 -0.02 0.095 +0.25
42.747 +0.20 0.091 +0.77
43.548 +0.03 0.023 0.00
Relaxed:
P1; a 7.596, b 14.425, c 16.846, α 107.1, β 94.4, γ 103.1
Bi 0.141 0.460 0.391
Bi 0.371 0.808 0.974
Bi 0.838 0.797 0.841
Sb 0.673 0.498 0.534
W 0.770 0.310 0.855
W 0.847 0.150 0.818
W 0.092 0.305 0.860
I 0.944 0.662 0.683
I 0.766 0.941 0.008
I 0.925 0.862 0.557
I 0.116 0.173 0.947
I 0.446 0.334 0.384
I 0.100 0.162 0.709
I 0.677 0.997 0.481
I 0.480 0.412 0.884
I 0.043 0.928 0.333
I 0.339 0.548 0.244
I 0.235 0.924 0.866
I 0.758 0.793 0.198
I 0.491 0.358 0.144
I 0.970 0.681 0.950
I 0.286 0.914 0.534
I 0.003 0.427 0.004
I 0.259 0.734 0.288
I 0.472 0.660 0.059
I 0.975 0.375 0.517
I 0.985 0.105 0.291
I 0.602 0.176 0.700
I 0.494 0.408 0.641
I 0.694 0.934 0.752
I 0.874 0.578 0.386
I 0.982 0.421 0.770
I 0.624 0.178 0.939
I 0.924 0.275 0.242
I 0.398 0.152 0.142
I 0.318 0.941 0.145
I 0.523 0.133 0.433
I 0.430 0.635 0.531
I 0.445 0.665 0.807
Bi has 6 I at 2.94–3.41 Å; Sb has 5 I at 2.78–3.18 Å; W has 5 I at 2.75–2.94 Å; I–I contacts of 2.77–2.98 Å; W–W contacts of 2.42–2.45 Å.
By those neighbours, the Bi polyhedra share edges with one another and form isolated groups and chains; no two Sb share an anion; the W polyhedra share corners and edges with one another and form chains. All the bonds between cations and anions together form isolated groups and chains.

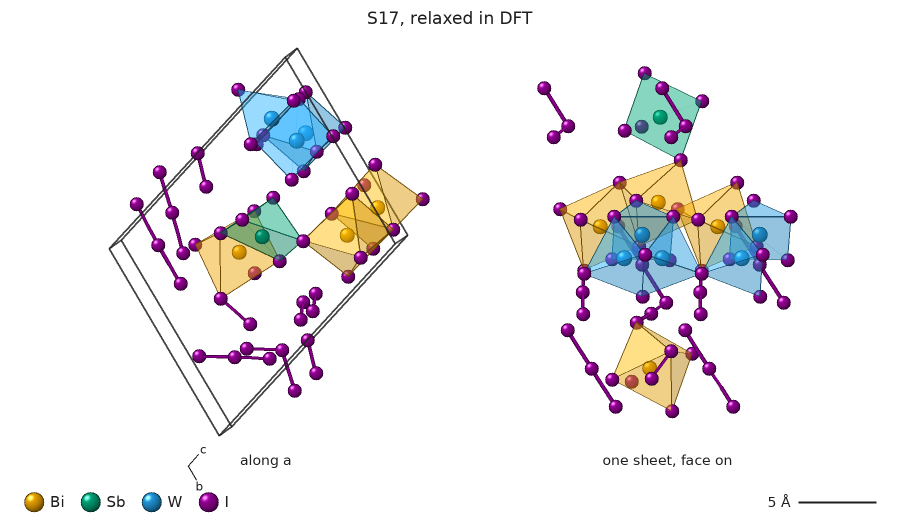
S17, relaxed in DFT, seen along a (left) and as one sheet, face on (right), with its conventional cell outlined. Polyhedra are drawn round Bi, Sb and W.

Volume 43.55 Å³/atom. Energy +15.5 meV/atom above DFT's lowest, where the learned potential had +1.9 above its own lowest of these.
On the final k-mesh, 3×2×2, the largest force is 0.035 eV/Å.
The gap is 0.99 eV, and the smallest direct one 1.02 eV.
The valence top lies at k = (0.333, 0.000, 0.500) in the calculated cell's axes, and is, by the weights at the k-mesh's own edge, 57% W d and 40% I p. Its inverse masses along x, y and z are 0.49, 0.24 and 0.04 per electron mass.
The conduction bottom lies at k = (0.000, 0.000, 0.500) in the calculated cell's axes, and is, by the weights at the k-mesh's own edge, 89% I p and 6% I s. Its inverse masses along x, y and z are 0.38, 1.45 and 0.00 per electron mass.
The relaxation and the bands in r²SCAN+rVV10 took 15091 s on 16 CPU cores (AMD EPYC).
In our DFT code, on that code's own k-mesh, r²SCAN without rVV10 gives a gap of 1.00 eV and the hybrid with 8.3% exact exchange 1.40 eV. That share is 1/ε∞, with ε∞ = 12.12 from r²SCAN's linear response for S8, since this one's own ε∞ wasn't calculated. Adding the shift gives 1.39 eV.
The density of states per eV and atom, smeared by 0.1 eV, against the energy in eV from the valence top. An orbital's share counts only what lies in the atoms' spheres. Energies with no states are left out. Columns: total, Sb p, I p, I d, W d, Bi p.
-5.8: 0.08 0.00 0.02 0.00 0.00 0.00
-5.6: 0.17 0.00 0.05 0.00 0.00 0.00
-5.4: 0.01 0.00 0.00 0.00 0.00 0.00
-5.2: 0.03 0.00 0.01 0.00 0.00 0.00
-5.0: 0.41 0.00 0.15 0.00 0.03 0.00
-4.8: 0.76 0.00 0.31 0.00 0.06 0.00
-4.6: 0.80 0.00 0.32 0.00 0.09 0.01
-4.4: 0.72 0.00 0.28 0.00 0.09 0.01
-4.2: 0.77 0.01 0.28 0.00 0.07 0.03
-4.0: 0.78 0.02 0.28 0.00 0.03 0.05
-3.8: 0.73 0.02 0.27 0.00 0.02 0.04
-3.6: 0.67 0.01 0.26 0.00 0.02 0.03
-3.4: 0.71 0.01 0.27 0.00 0.01 0.04
-3.2: 0.79 0.02 0.32 0.00 0.02 0.03
-3.0: 0.87 0.01 0.37 0.00 0.03 0.03
-2.8: 0.93 0.00 0.40 0.00 0.04 0.02
-2.6: 0.95 0.00 0.41 0.00 0.05 0.01
-2.4: 1.05 0.00 0.47 0.00 0.06 0.01
-2.2: 1.13 0.00 0.52 0.00 0.05 0.01
-2.0: 1.24 0.00 0.59 0.00 0.06 0.01
-1.8: 1.46 0.00 0.71 0.01 0.06 0.00
-1.6: 1.46 0.00 0.74 0.01 0.05 0.00
-1.4: 1.47 0.00 0.76 0.01 0.04 0.00
-1.2: 1.52 0.00 0.79 0.00 0.05 0.00
-1.0: 1.55 0.00 0.82 0.00 0.05 0.00
-0.8: 1.42 0.00 0.77 0.00 0.04 0.00
-0.6: 1.08 0.00 0.59 0.00 0.03 0.00
-0.4: 0.55 0.00 0.30 0.00 0.02 0.00
-0.2: 0.12 0.00 0.04 0.00 0.04 0.00
0.0: 0.15 0.00 0.04 0.00 0.06 0.00
0.2: 0.01 0.00 0.00 0.00 0.01 0.00
0.8: 0.01 0.00 0.01 0.00 0.00 0.00
1.0: 0.18 0.00 0.10 0.00 0.00 0.00
1.2: 0.26 0.00 0.12 0.00 0.03 0.00
1.4: 0.43 0.00 0.11 0.01 0.17 0.00
1.6: 0.78 0.00 0.28 0.01 0.20 0.01
1.8: 0.62 0.00 0.22 0.01 0.16 0.01
2.0: 0.40 0.03 0.14 0.01 0.03 0.04
2.2: 0.56 0.04 0.13 0.01 0.05 0.09
2.4: 0.70 0.03 0.15 0.02 0.09 0.14
2.6: 0.56 0.02 0.12 0.01 0.04 0.14
2.8: 0.50 0.02 0.10 0.01 0.05 0.11
3.0: 0.77 0.04 0.15 0.02 0.12 0.13
3.2: 0.81 0.05 0.15 0.02 0.22 0.08
3.4: 0.45 0.01 0.07 0.01 0.19 0.02
3.6: 0.12 0.00 0.02 0.00 0.05 0.00
4.2: 0.05 0.00 0.01 0.00 0.01 0.00
4.4: 0.04 0.00 0.01 0.00 0.00 0.00
4.6: 0.17 0.00 0.02 0.01 0.02 0.00
4.8: 0.16 0.00 0.01 0.01 0.01 0.00
5.0: 0.09 0.00 0.01 0.01 0.01 0.00
5.2: 0.08 0.00 0.00 0.01 0.00 0.00
5.4: 0.31 0.00 0.02 0.02 0.01 0.00
5.6: 0.60 0.00 0.03 0.05 0.01 0.00
5.8: 0.70 0.00 0.04 0.07 0.01 0.00
6.0: 0.73 0.00 0.04 0.07 0.01 0.00

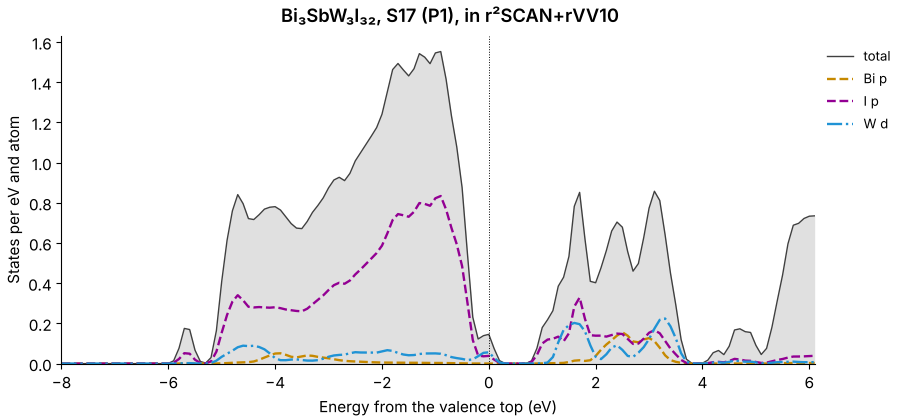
Density of states of S17, smeared by 0.1 eV. The gap on the k-mesh is 0.99 eV. The valence top has most weight on W d, and the conduction bottom on I p. No bands along a path were calculated for this cell of 39 atoms.

S20, an ordered state, has 39 atoms in the cell that was calculated.
Relaxed:
P1; a 7.561, b 14.327, c 17.382, α 110.5, β 92.2, γ 104.5
Bi 0.622 0.493 0.535
Bi 0.381 0.802 0.977
Bi 0.853 0.792 0.845
Sb 0.095 0.459 0.389
W 0.771 0.303 0.865
W 0.854 0.141 0.823
W 0.094 0.304 0.858
I 0.449 0.649 0.817
I 0.253 0.914 0.867
I 0.126 0.882 0.574
I 0.143 0.172 0.937
I 0.383 0.336 0.376
I 0.086 0.155 0.705
I 0.824 0.915 0.501
I 0.490 0.414 0.894
I 0.716 0.538 0.186
I 0.289 0.643 0.296
I 0.970 0.685 0.960
I 0.792 0.875 0.220
I 0.395 0.370 0.140
I 0.778 0.951 0.009
I 0.449 0.151 0.508
I 0.020 0.436 0.006
I 0.042 0.741 0.254
I 0.475 0.689 0.083
I 0.919 0.352 0.488
I 0.033 0.055 0.332
I 0.579 0.148 0.719
I 0.426 0.363 0.631
I 0.931 0.637 0.688
I 0.842 0.596 0.425
I 0.961 0.410 0.773
I 0.649 0.178 0.953
I 0.905 0.311 0.238
I 0.381 0.156 0.143
I 0.335 0.958 0.153
I 0.491 0.957 0.408
I 0.390 0.635 0.562
I 0.729 0.915 0.750
Bi has 6 I at 2.93–3.32 Å; Sb has 4 I at 2.78–3.10 Å; W has 5 I at 2.73–2.94 Å; I–I contacts of 2.76–3.19 Å; W–W contacts of 2.43–2.45 Å.
By those neighbours, the Bi polyhedra share corners and edges with one another and form chains; no two Sb share an anion; the W polyhedra share corners and edges with one another and form chains. All the bonds between cations and anions together form isolated groups and chains.
Volume 43.37 Å³/atom. Energy +18.8 meV/atom above DFT's lowest, where the learned potential had +2.1 above its own lowest of these.
On the final k-mesh, 3×2×2, the largest force is 0.024 eV/Å.
The gap is 0.69 eV, and the smallest direct one 0.77 eV.
The valence top lies at k = (0.333, 0.000, 0.000) in the calculated cell's axes, and is, by the weights at the k-mesh's own edge, 54% W d and 43% I p. Its inverse masses along x, y and z are 0.44, 0.25 and 0.15 per electron mass.
The conduction bottom lies at k = (0.000, 0.000, 0.000) in the calculated cell's axes, and is, by the weights at the k-mesh's own edge, 90% I p and 5% I s. Its inverse masses along x, y and z are 0.28, 2.00 and 0.13 per electron mass.
The relaxation and the bands in r²SCAN+rVV10 took 20054 s on 16 CPU cores (AMD EPYC).
In our DFT code, on that code's own k-mesh, r²SCAN without rVV10 gives a gap of 0.70 eV and the hybrid with 8.3% exact exchange 1.09 eV. That share is 1/ε∞, with ε∞ = 12.12 from r²SCAN's linear response for S8, since this one's own ε∞ wasn't calculated. Adding the shift gives 1.08 eV.

S22, an ordered state, has 39 atoms in the cell that was calculated.
The relaxation didn't finish. Its last structure:
P1; a 10.509, b 12.697, c 13.595, α 80.9, β 68.4, γ 79.5
Bi 0.537 0.376 0.285
Bi 0.875 0.581 0.229
Bi 0.342 0.482 0.025
Sb 0.002 0.900 0.522
W 0.407 0.197 0.819
W 0.430 0.046 0.688
W 0.283 0.016 0.902
I 0.571 0.221 0.610
I 0.538 0.609 0.875
I 0.060 0.389 0.253
I 0.007 0.980 0.027
I 0.769 0.446 0.089
I 0.603 0.787 0.212
I 0.353 0.577 0.211
I 0.767 0.778 0.969
I 0.929 0.422 0.758
I 0.272 0.351 0.502
I 0.245 0.585 0.517
I 0.434 0.246 0.183
I 0.177 0.172 0.777
I 0.109 0.643 0.007
I 0.665 0.980 0.263
I 0.286 0.870 0.776
I 0.806 0.121 0.954
I 0.287 0.822 0.508
I 0.312 0.864 0.059
I 0.094 0.024 0.329
I 0.952 0.727 0.336
I 0.341 0.079 0.513
I 0.821 0.456 0.598
I 0.936 0.068 0.645
I 0.653 0.505 0.429
I 0.649 0.907 0.570
I 0.927 0.738 0.758
I 0.234 0.177 0.032
I 0.603 0.280 0.870
I 0.740 0.174 0.311
I 0.301 0.416 0.809
I 0.566 0.002 0.835
Bi has 4 to 6 I at 2.84–3.40 Å; Sb has 3 I at 2.75–2.93 Å; W has 6 I at 2.70–2.85 Å; I–I contacts of 2.74–3.12 Å; W–W contacts of 2.73–2.75 Å.
By those neighbours, the Bi polyhedra share corners and edges with one another and form chains; no two Sb share an anion; the W polyhedra share faces with one another and form isolated groups. All the bonds between cations and anions together form isolated groups and chains.
Volume 42.32 Å³/atom. Energy +31.7 meV/atom above DFT's lowest, where the learned potential had +2.5 above its own lowest of these.
On the final k-mesh, 3×2×2, the largest force is 0.596 eV/Å.
The gap is 0.12 eV, and the smallest direct one 0.17 eV.
The valence top lies at k = (0.333, 0.500, 0.000) in the calculated cell's axes in the up spin, and is, by the weights at the k-mesh's own edge, 51% I p and 46% W d. Its inverse masses along x, y and z are 0.16, 4.96 and 0.09 per electron mass.
The conduction bottom lies at k = (0.333, 0.000, 0.000) in the calculated cell's axes in the up spin, and is, by the weights at the k-mesh's own edge, 74% W d and 24% I p. Its inverse masses along x, y and z are 0.03, -0.05 and 0.10 per electron mass.
The net moment's size is 2.00 μB for the 39 atoms, with I -0.04 to 0.06 and W 0.16 to 0.69 in the atoms' spheres.
The relaxation and the bands in r²SCAN+rVV10 took 13430 s on 16 CPU cores (AMD EPYC), not counting earlier runs of it.

S29, an ordered state of polymorph S16, has 39 atoms in the cell that was calculated.
Relaxed:
P1; a 7.668, b 14.324, c 17.090, α 108.1, β 95.2, γ 103.1
Bi 0.123 0.489 0.403
Bi 0.644 0.500 0.539
Bi 0.838 0.790 0.853
Sb 0.386 0.808 0.989
W 0.768 0.302 0.852
W 0.847 0.141 0.811
W 0.088 0.299 0.857
I 0.460 0.657 0.820
I 0.258 0.916 0.887
I 0.068 0.866 0.614
I 0.118 0.162 0.937
I 0.413 0.361 0.375
I 0.093 0.160 0.704
I 0.805 0.915 0.507
I 0.478 0.405 0.884
I 0.056 0.998 0.330
I 0.345 0.618 0.296
I 0.991 0.684 0.965
I 0.791 0.815 0.204
I 0.464 0.364 0.128
I 0.768 0.943 0.015
I 0.307 0.914 0.506
I 0.005 0.420 0.003
I 0.082 0.701 0.239
I 0.515 0.653 0.079
I 0.929 0.370 0.502
I 0.959 0.154 0.271
I 0.596 0.162 0.696
I 0.453 0.382 0.630
I 0.940 0.647 0.700
I 0.851 0.611 0.414
I 0.973 0.417 0.772
I 0.628 0.168 0.932
I 0.917 0.331 0.230
I 0.410 0.168 0.135
I 0.347 0.946 0.147
I 0.567 0.970 0.399
I 0.397 0.646 0.559
I 0.708 0.918 0.751
Bi has 6 I at 2.89–3.35 Å; Sb has 6 I at 2.90–3.34 Å; W has 5 I at 2.75–2.95 Å; I–I contacts of 2.79–3.19 Å; W–W contacts of 2.43–2.45 Å.
By those neighbours, the Bi polyhedra share corners and edges with one another and form chains; no two Sb share an anion; the W polyhedra share corners and edges with one another and form chains. All the bonds between cations and anions together form isolated groups and chains.
Volume 43.87 Å³/atom. Energy +16.5 meV/atom above DFT's lowest, where the learned potential had +2.8 above its own lowest of these.
On the final k-mesh, 3×2×2, the largest force is 0.079 eV/Å.
The gap is 1.14 eV, and the smallest direct one 1.15 eV.
The valence top lies at k = (0.333, 0.000, 0.000) in the calculated cell's axes, and is, by the weights at the k-mesh's own edge, 58% W d and 40% I p. Its inverse masses along x, y and z are 0.48, 0.19 and 0.04 per electron mass.
The conduction bottom lies at k = (0.333, 0.500, 0.000) in the calculated cell's axes, and is, by the weights at the k-mesh's own edge, 90% I p and 4% I s. Its inverse masses along x, y and z are 0.16, 0.12 and 0.02 per electron mass.
The relaxation and the bands in r²SCAN+rVV10 took 6983 s on 16 CPU cores (AMD EPYC).
In our DFT code, on that code's own k-mesh, r²SCAN without rVV10 gives a gap of 1.16 eV and the hybrid with 8.3% exact exchange 1.58 eV. That share is 1/ε∞, with ε∞ = 12.12 from r²SCAN's linear response for S8, since this one's own ε∞ wasn't calculated. Adding the shift gives 1.57 eV.

S35, an ordered state, has 39 atoms in the cell that was calculated.
Relaxed:
P1; a 7.556, b 13.967, c 17.796, α 67.4, β 87.0, γ 85.8
Bi 0.072 0.079 0.423
Bi 0.316 0.816 0.993
Bi 0.821 0.937 0.861
Sb 0.579 0.910 0.541
W 0.765 0.445 0.856
W 0.948 0.317 0.821
W 0.089 0.445 0.856
I 0.681 0.721 0.963
I 0.184 0.821 0.837
I 0.336 0.246 0.571
I 0.193 0.240 0.943
I 0.448 0.953 0.384
I 0.199 0.430 0.709
I 0.099 0.562 0.441
I 0.413 0.529 0.883
I 0.317 0.699 0.290
I 0.230 0.278 0.350
I 0.169 0.612 0.094
I 0.534 0.486 0.169
I 0.438 0.272 0.134
I 0.472 0.036 0.890
I 0.477 0.442 0.506
I 0.912 0.443 0.997
I 0.853 0.381 0.241
I 0.523 0.819 0.154
I 0.925 0.833 0.514
I 0.966 0.937 0.257
I 0.696 0.430 0.710
I 0.430 0.718 0.617
I 0.693 0.928 0.710
I 0.734 0.156 0.469
I 0.911 0.634 0.768
I 0.697 0.239 0.943
I 0.905 0.141 0.240
I 0.445 0.071 0.142
I 0.979 0.939 0.024
I 0.768 0.652 0.380
I 0.205 0.027 0.594
I 0.981 0.150 0.762
Bi has 6 I at 2.89–3.43 Å; Sb has 4 I at 2.80–3.27 Å; W has 5 I at 2.74–2.92 Å; I–I contacts of 2.74–3.15 Å; W–W contacts of 2.43–2.45 Å.
By those neighbours, the Bi polyhedra share edges with one another and form isolated groups and chains; no two Sb share an anion; the W polyhedra share corners and edges with one another and form chains. All the bonds between cations and anions together form isolated groups and chains.
Volume 44.33 Å³/atom. Energy +22.5 meV/atom above DFT's lowest, where the learned potential had +3.1 above its own lowest of these.
On the final k-mesh, 3×2×2, the largest force is 0.032 eV/Å.
The gap is 0.97 eV, and the smallest direct one 1.04 eV.
The valence top lies at k = (0.333, 0.000, 0.000) in the calculated cell's axes, and is, by the weights at the k-mesh's own edge, 60% W d and 38% I p. Its inverse masses along x, y and z are 0.42, 0.13 and 0.02 per electron mass.
The conduction bottom lies at k = (0.000, 0.000, 0.500) in the calculated cell's axes, and is, by the weights at the k-mesh's own edge, 92% I p and 4% I s. Its inverse masses along x, y and z are 0.68, 0.01 and 0.06 per electron mass.
The relaxation and the bands in r²SCAN+rVV10 took 18196 s on 16 CPU cores (AMD EPYC).
In our DFT code, on that code's own k-mesh, r²SCAN without rVV10 gives a gap of 0.93 eV and the hybrid with 8.3% exact exchange 1.37 eV. That share is 1/ε∞, with ε∞ = 12.12 from r²SCAN's linear response for S8, since this one's own ε∞ wasn't calculated. Adding the shift gives 1.40 eV.

S8, an ordered state, has 39 atoms in the cell that was calculated.
Its relaxation, from the learned potential's structure, with the volume in Å³/atom, the pressure in GPa, the largest force in eV/Å and the energy in meV/atom above the last step's:
39.502 +0.85 0.299 +5.47
40.297 +0.56 0.298 +2.99
41.232 +0.07 0.068 +0.24
41.311 -0.01 0.023 0.00
Relaxed:
P1; a 11.763, b 11.776, c 14.564, α 67.0, β 81.0, γ 60.3
Bi 0.180 0.428 0.986
Bi 0.479 0.561 0.984
Bi 0.750 0.746 0.965
Sb 0.294 0.013 0.980
W 0.351 0.982 0.479
W 0.023 0.662 0.452
W 0.673 0.308 0.488
I 0.819 0.131 0.838
I 0.563 0.944 0.362
I 0.546 0.024 0.838
I 0.893 0.264 0.388
I 0.091 0.000 0.103
I 0.232 0.256 0.356
I 0.259 0.895 0.852
I 0.131 0.304 0.845
I 0.475 0.366 0.608
I 0.521 0.702 0.117
I 0.666 0.282 0.107
I 0.371 0.136 0.110
I 0.554 0.290 0.365
I 0.973 0.721 0.829
I 0.823 0.915 0.040
I 0.690 0.604 0.846
I 0.230 0.562 0.105
I 0.406 0.464 0.849
I 0.949 0.431 0.112
I 0.236 0.626 0.343
I 0.918 0.626 0.321
I 0.141 0.027 0.589
I 0.471 0.713 0.601
I 0.806 0.335 0.641
I 0.817 0.697 0.570
I 0.788 0.040 0.602
I 0.458 0.042 0.590
I 0.134 0.704 0.577
I 0.604 0.580 0.402
I 0.903 0.941 0.345
I 0.256 0.923 0.359
I 0.136 0.387 0.559
Bi has 6 I at 2.89–3.38 Å; Sb has 5 I at 2.78–3.29 Å (uncounted ones from 3.35); W has 5 or 6 I at 2.56–2.74 Å; I–I contacts of 2.90–3.03 Å.
By those neighbours, the Bi polyhedra share edges with one another and form chains; no two Sb share an anion; no two W share an anion. All the bonds between cations and anions together form isolated groups and sheets.

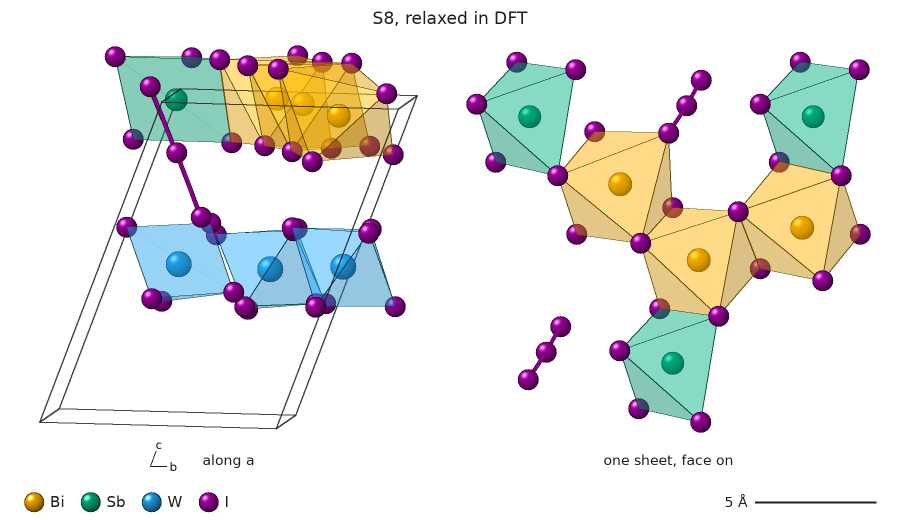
S8, relaxed in DFT, seen along a (left) and as one sheet, face on (right), with its conventional cell outlined. Polyhedra are drawn round Bi, Sb and W.

Volume 41.31 Å³/atom. Energy 0.0 meV/atom above DFT's lowest, where the learned potential had +1.1 above its own lowest of these.
On the final k-mesh, 3×3×2, the largest force is 0.051 eV/Å.
The gap is 0.39 eV, and the smallest direct one 0.43 eV.
The valence top lies at k = (0.000, 0.000, 0.500) in the calculated cell's axes, and is, by the weights at the k-mesh's own edge, 96% I p. Its inverse masses along x, y and z are 2.13, 3.27 and 0.08 per electron mass.
The conduction bottom lies at k = (0.333, 0.333, 0.500) in the calculated cell's axes, and is, by the weights at the k-mesh's own edge, 70% W d and 26% I p. Its inverse masses along x, y and z are 0.48, 0.86 and 0.07 per electron mass.
The relaxation and the bands in r²SCAN+rVV10 took 8760 s on 16 CPU cores (AMD EPYC).
In our DFT code, on that code's own k-mesh, r²SCAN without rVV10 gives a gap of 0.30 eV and the hybrid with 8.3% exact exchange 0.60 eV. That share is 1/ε∞, with ε∞ = 12.12 from r²SCAN's linear response for this state. Adding the shift gives 0.69 eV.
The bands nearest the valence top, in eV from it:
Γ: -0.41 -0.35 -0.33 -0.27 -0.24 -0.20 -0.14 -0.01 0.43 0.62 0.65 0.72 0.75 0.80 0.84 0.85
X: -0.47 -0.41 -0.35 -0.29 -0.26 -0.17 -0.13 0.00 0.43 0.63 0.66 0.71 0.76 0.79 0.83 0.84
Y: -0.49 -0.45 -0.41 -0.34 -0.32 -0.24 -0.20 -0.14 0.31 0.54 0.61 0.71 0.79 0.87 0.90 0.96
Z: -0.53 -0.41 -0.37 -0.35 -0.34 -0.31 -0.20 -0.07 0.32 0.57 0.63 0.69 0.76 0.84 0.90 0.91
R: -0.52 -0.51 -0.41 -0.36 -0.30 -0.25 -0.16 -0.10 0.30 0.59 0.61 0.73 0.76 0.81 0.88 0.93
T: -0.52 -0.45 -0.41 -0.33 -0.30 -0.28 -0.20 -0.12 0.31 0.60 0.63 0.74 0.77 0.83 0.85 0.96
U: -0.51 -0.46 -0.43 -0.33 -0.33 -0.29 -0.19 -0.07 0.30 0.57 0.63 0.69 0.76 0.85 0.88 0.96
V: -0.49 -0.48 -0.47 -0.37 -0.36 -0.30 -0.25 -0.10 0.31 0.56 0.62 0.72 0.80 0.85 0.91 0.94
0.2 of the way from Γ to X: -0.43 -0.36 -0.33 -0.28 -0.24 -0.20 -0.14 -0.01 0.43 0.62 0.65 0.72 0.76 0.80 0.84 0.85
0.4 of the way from Γ to X: -0.45 -0.38 -0.33 -0.29 -0.24 -0.19 -0.14 -0.01 0.43 0.62 0.65 0.72 0.76 0.80 0.83 0.85
0.6 of the way from Γ to X: -0.47 -0.40 -0.34 -0.29 -0.25 -0.18 -0.14 0.00 0.43 0.62 0.66 0.72 0.76 0.79 0.83 0.85
0.8 of the way from Γ to X: -0.47 -0.41 -0.34 -0.29 -0.25 -0.17 -0.14 0.00 0.43 0.63 0.66 0.71 0.76 0.79 0.83 0.85
0.2 of the way from Y to Γ: -0.48 -0.46 -0.40 -0.35 -0.30 -0.25 -0.20 -0.14 0.35 0.55 0.61 0.71 0.78 0.86 0.90 0.95
0.4 of the way from Y to Γ: -0.47 -0.42 -0.37 -0.34 -0.28 -0.26 -0.21 -0.14 0.44 0.56 0.60 0.70 0.75 0.86 0.88 0.93
0.6 of the way from Y to Γ: -0.44 -0.38 -0.32 -0.30 -0.27 -0.24 -0.21 -0.12 0.52 0.56 0.61 0.69 0.74 0.83 0.87 0.90
0.8 of the way from Y to Γ: -0.41 -0.38 -0.31 -0.28 -0.25 -0.20 -0.16 -0.06 0.48 0.61 0.62 0.71 0.77 0.79 0.86 0.87
0.2 of the way from Γ to Z: -0.41 -0.38 -0.32 -0.28 -0.25 -0.23 -0.16 -0.01 0.45 0.59 0.66 0.71 0.75 0.81 0.85 0.86
0.4 of the way from Γ to Z: -0.42 -0.41 -0.37 -0.31 -0.28 -0.24 -0.20 -0.03 0.48 0.54 0.66 0.69 0.76 0.81 0.86 0.88
0.6 of the way from Γ to Z: -0.47 -0.43 -0.39 -0.33 -0.30 -0.27 -0.20 -0.05 0.42 0.54 0.66 0.69 0.77 0.82 0.88 0.90
0.8 of the way from Γ to Z: -0.51 -0.41 -0.38 -0.35 -0.32 -0.30 -0.20 -0.06 0.35 0.56 0.65 0.69 0.77 0.83 0.89 0.91
0.2 of the way from R to Γ: -0.51 -0.48 -0.41 -0.35 -0.30 -0.26 -0.15 -0.11 0.34 0.59 0.61 0.73 0.76 0.81 0.87 0.93
0.4 of the way from R to Γ: -0.46 -0.44 -0.40 -0.35 -0.29 -0.26 -0.15 -0.12 0.42 0.57 0.62 0.72 0.75 0.82 0.86 0.93
0.6 of the way from R to Γ: -0.43 -0.38 -0.36 -0.32 -0.28 -0.23 -0.16 -0.10 0.50 0.54 0.63 0.70 0.77 0.80 0.85 0.90
0.8 of the way from R to Γ: -0.42 -0.36 -0.34 -0.30 -0.24 -0.19 -0.16 -0.05 0.47 0.59 0.64 0.71 0.77 0.79 0.84 0.87
0.2 of the way from Γ to T: -0.42 -0.36 -0.32 -0.29 -0.24 -0.21 -0.15 -0.05 0.47 0.59 0.64 0.70 0.77 0.79 0.84 0.86
0.4 of the way from Γ to T: -0.43 -0.38 -0.33 -0.30 -0.26 -0.23 -0.20 -0.10 0.50 0.56 0.63 0.70 0.77 0.80 0.85 0.90
0.6 of the way from Γ to T: -0.46 -0.41 -0.40 -0.32 -0.28 -0.25 -0.19 -0.13 0.42 0.60 0.62 0.72 0.76 0.81 0.85 0.93
0.8 of the way from Γ to T: -0.51 -0.44 -0.41 -0.33 -0.30 -0.27 -0.19 -0.13 0.34 0.60 0.63 0.73 0.76 0.82 0.85 0.95
0.2 of the way from U to Γ: -0.49 -0.45 -0.41 -0.36 -0.32 -0.27 -0.19 -0.06 0.34 0.57 0.63 0.69 0.76 0.85 0.88 0.95
0.4 of the way from U to Γ: -0.48 -0.44 -0.39 -0.35 -0.29 -0.26 -0.18 -0.05 0.41 0.56 0.65 0.68 0.77 0.82 0.87 0.93
0.6 of the way from U to Γ: -0.44 -0.42 -0.36 -0.31 -0.27 -0.24 -0.18 -0.03 0.47 0.56 0.66 0.69 0.77 0.81 0.86 0.89
0.8 of the way from U to Γ: -0.42 -0.39 -0.31 -0.29 -0.24 -0.22 -0.17 -0.02 0.45 0.59 0.66 0.71 0.75 0.80 0.84 0.87
0.2 of the way from Γ to V: -0.42 -0.39 -0.33 -0.29 -0.25 -0.20 -0.16 -0.06 0.47 0.61 0.62 0.71 0.77 0.79 0.86 0.87
0.4 of the way from Γ to V: -0.46 -0.40 -0.36 -0.33 -0.29 -0.24 -0.20 -0.11 0.52 0.56 0.60 0.69 0.74 0.84 0.87 0.90
0.6 of the way from Γ to V: -0.51 -0.42 -0.41 -0.36 -0.36 -0.26 -0.23 -0.12 0.44 0.58 0.60 0.70 0.74 0.85 0.89 0.93
0.8 of the way from Γ to V: -0.51 -0.46 -0.44 -0.39 -0.35 -0.29 -0.25 -0.11 0.35 0.56 0.62 0.72 0.78 0.85 0.90 0.94
The density of states per eV and atom, smeared by 0.1 eV, against the energy in eV from the valence top. An orbital's share counts only what lies in the atoms' spheres. Energies with no states are left out. Columns: total, I p, I d, W s, W d, Bi p.
-5.2: 0.06 0.02 0.00 0.01 0.00 0.00
-5.0: 0.29 0.11 0.00 0.04 0.00 0.00
-4.8: 0.38 0.14 0.00 0.05 0.00 0.00
-4.6: 0.07 0.03 0.00 0.01 0.00 0.00
-4.4: 0.23 0.10 0.00 0.00 0.01 0.00
-4.2: 0.64 0.23 0.00 0.00 0.09 0.02
-4.0: 1.29 0.46 0.01 0.00 0.17 0.03
-3.8: 1.29 0.46 0.01 0.00 0.13 0.04
-3.6: 1.11 0.41 0.00 0.00 0.09 0.04
-3.4: 1.06 0.39 0.00 0.00 0.08 0.04
-3.2: 1.15 0.43 0.01 0.00 0.08 0.04
-3.0: 1.09 0.42 0.01 0.00 0.07 0.04
-2.8: 0.91 0.37 0.00 0.00 0.04 0.03
-2.6: 0.64 0.26 0.00 0.00 0.03 0.02
-2.4: 0.38 0.17 0.00 0.00 0.01 0.01
-2.2: 0.57 0.27 0.00 0.00 0.01 0.00
-2.0: 1.02 0.49 0.00 0.00 0.02 0.00
-1.8: 1.33 0.66 0.00 0.00 0.02 0.00
-1.6: 1.47 0.74 0.00 0.00 0.02 0.00
-1.4: 1.43 0.74 0.00 0.00 0.02 0.00
-1.2: 1.54 0.81 0.00 0.00 0.03 0.00
-1.0: 1.54 0.83 0.00 0.00 0.02 0.00
-0.8: 1.44 0.79 0.00 0.00 0.02 0.00
-0.6: 1.38 0.77 0.00 0.00 0.03 0.00
-0.4: 1.17 0.67 0.00 0.00 0.02 0.00
-0.2: 0.73 0.43 0.00 0.00 0.02 0.00
0.0: 0.16 0.10 0.00 0.00 0.00 0.00
0.2: 0.04 0.01 0.00 0.00 0.01 0.00
0.4: 0.33 0.06 0.00 0.00 0.16 0.00
0.6: 0.53 0.12 0.01 0.00 0.24 0.00
0.8: 0.86 0.22 0.01 0.00 0.38 0.00
1.0: 0.53 0.14 0.01 0.00 0.23 0.00
1.2: 0.02 0.01 0.00 0.00 0.01 0.00
1.6: 0.14 0.07 0.00 0.00 0.00 0.00
1.8: 0.11 0.06 0.00 0.00 0.00 0.00
2.0: 0.09 0.02 0.00 0.00 0.00 0.02
2.2: 0.26 0.05 0.01 0.00 0.01 0.06
2.4: 0.48 0.10 0.01 0.00 0.04 0.09
2.6: 0.58 0.12 0.02 0.00 0.06 0.12
2.8: 0.56 0.12 0.02 0.00 0.03 0.13
3.0: 0.71 0.15 0.02 0.00 0.09 0.13
3.2: 0.82 0.19 0.03 0.00 0.15 0.11
3.4: 0.82 0.20 0.03 0.00 0.20 0.08
3.6: 0.27 0.07 0.01 0.00 0.07 0.03
3.8: 0.01 0.00 0.00 0.00 0.00 0.00
5.0: 0.03 0.00 0.00 0.01 0.00 0.00
5.2: 0.28 0.03 0.03 0.06 0.00 0.00
5.4: 0.29 0.03 0.03 0.06 0.00 0.00
5.6: 0.21 0.02 0.02 0.03 0.00 0.00
5.8: 0.39 0.02 0.04 0.01 0.00 0.00
6.0: 0.37 0.01 0.04 0.00 0.00 0.00
6.2: 0.61 0.03 0.06 0.00 0.00 0.00
6.4: 0.73 0.03 0.08 0.00 0.00 0.00
6.6: 0.90 0.04 0.10 0.01 0.00 0.01
6.8: 0.94 0.05 0.11 0.01 0.01 0.01
7.0: 1.06 0.06 0.12 0.01 0.01 0.01
7.2: 1.17 0.07 0.14 0.00 0.01 0.01
7.4: 1.10 0.06 0.14 0.00 0.01 0.01
7.6: 1.05 0.06 0.14 0.00 0.01 0.01
7.8: 1.08 0.07 0.15 0.00 0.01 0.01
8.0: 1.09 0.07 0.15 0.00 0.01 0.01
8.2: 1.12 0.07 0.16 0.00 0.01 0.01
8.4: 0.95 0.06 0.14 0.00 0.01 0.01
8.6: 0.62 0.04 0.10 0.00 0.01 0.00

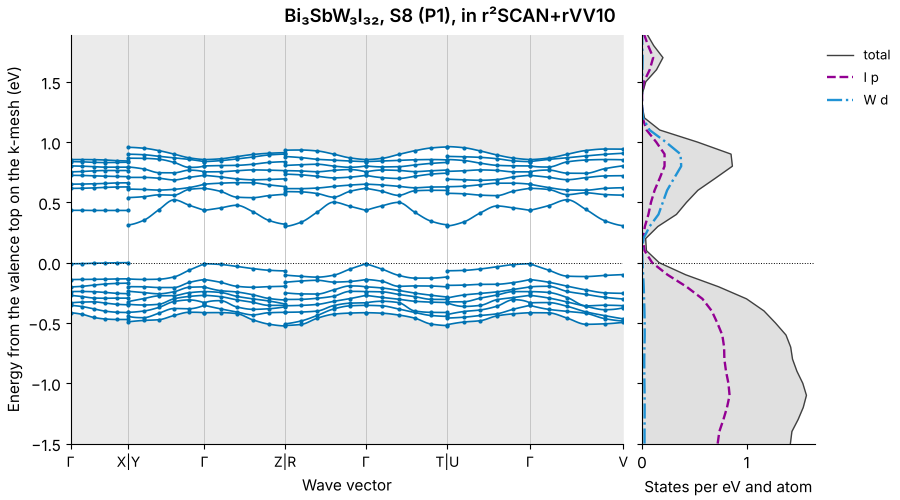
Bands and density of states of S8, in its cell of 39 atoms. The gap is 0.39 eV on the k-mesh, which misses an edge, and 0.30 eV along this path. On the mesh the valence top has most weight on I p, and the conduction bottom on W d. Dots are calculated levels and lines join them in order of energy; only 16 bands round the valence top were kept, and any others lie in the grey areas.
